# The electronic structure of Hg3Bi5Cl28, state by state

The nominal charges in Hg3Bi5Cl28 are Hg +1, Bi +5 and Cl -1. A search with a learned interatomic potential found its low states, of which a few were chosen to stand for the rest. The states were relaxed in DFT (VASP 6.6.1, r²SCAN+rVV10, PAW, a cutoff of 600 eV, no spin-orbit coupling and no U), keeping their symmetry. They were picked by the potential's energies, as the lowest states of the close polymorphs and of some unlike ones, with samples of the orderings, so some low states are left out. The relaxations used a coarser k-mesh than the final energies and bands. Spins started parallel, so other magnetic orders weren't tried here. A structure is given by its space group, its conventional cell in Å and degrees, and one atom of each site, with its Wyckoff position and fractional coordinates. Wave vectors and meshes refer to the primitive cell that was calculated, which isn't always the one printed. An atom's neighbours are those within 1.2 times the distance of its nearest, with each distance scaled by the two atoms' covalent radii, and any within the sum of those radii.

F1-1, one ordering of polymorph F1, has 36 atoms in the cell that was calculated.
Its relaxation, from the learned potential's structure, with the volume in Å³/atom, the pressure in GPa, the largest force in eV/Å and the energy in meV/atom above the last step's:
28.404 +0.84 0.569 +7.20
27.839 +1.11 0.579 +6.88
27.848 +0.72 0.381 +3.32
27.842 +0.12 0.113 +0.83
27.765 +0.04 0.114 +0.50
27.742 +0.04 0.067 +0.19
27.709 +0.09 0.091 +0.10
27.680 +0.10 0.033 0.00
Relaxed:
P1; a 7.995, b 9.539, c 14.633, α 75.5, β 84.8, γ 67.3
Hg 0.232 0.178 0.588
Hg 0.205 0.645 0.630
Hg 0.730 0.180 0.611
Bi 0.824 0.493 0.259
Bi 0.862 0.521 0.806
Bi 0.325 0.980 0.284
Bi 0.320 0.496 0.263
Bi 0.819 0.981 0.294
Cl 0.505 0.618 0.642
Cl 0.190 0.224 0.359
Cl 0.132 0.974 0.653
Cl 0.313 0.058 0.024
Cl 0.992 0.601 0.363
Cl 0.641 0.340 0.780
Cl 0.606 0.781 0.918
Cl 0.187 0.794 0.184
Cl 0.114 0.886 0.417
Cl 0.347 0.374 0.522
Cl 0.889 0.372 0.971
Cl 0.578 0.502 0.136
Cl 0.986 0.161 0.188
Cl 0.410 0.713 0.892
Cl 0.912 0.681 0.596
Cl 0.698 0.214 0.373
Cl 0.600 0.002 0.685
Cl 0.520 0.160 0.186
Cl 0.512 0.603 0.360
Cl 0.120 0.297 0.759
Cl 0.862 0.913 0.990
Cl 0.699 0.790 0.178
Cl 0.573 0.895 0.419
Cl 0.851 0.362 0.532
Cl 0.092 0.639 0.828
Cl 0.103 0.492 0.134
Cl 0.423 0.203 0.944
Cl 0.939 0.035 0.875
Hg has 2 Cl at 2.31–2.35 Å; Bi has 3 to 6 Cl at 2.45–3.10 Å (uncounted ones from 3.01); Cl–Cl contacts of 1.99–2.01 Å.
By those neighbours, no two Hg share an anion; the Bi polyhedra share corners and edges with one another and form isolated groups and chains. All the bonds between cations and anions together form isolated groups and chains.

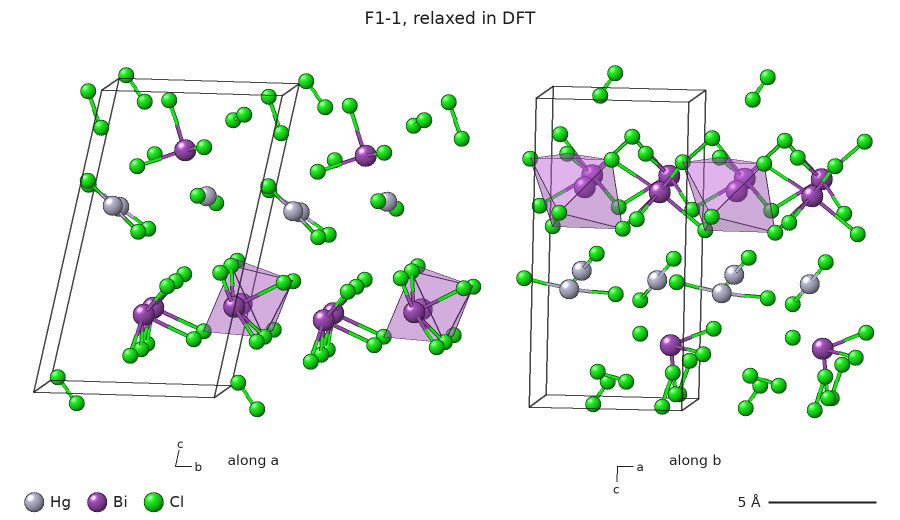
F1-1, relaxed in DFT, seen along a (left) and along b (right), with its conventional cell outlined. Polyhedra are drawn round Bi where four to nine neighbours enclose it.

Volume 27.68 Å³/atom. Energy +0.6 meV/atom above DFT's lowest, where the learned potential had 0.0 above its own lowest of these.
On the final k-mesh, 3×3×2, the largest force is 0.034 eV/Å.
The gap is 0.78 eV, and the smallest direct one 0.84 eV.
The valence top lies at k = (0.000, 0.000, 0.500) in the calculated cell's axes in the up spin, and is 97% Cl p. Its inverse masses along x, y and z are 0.01, 0.03 and 0.06 per electron mass.
The conduction bottom lies at k = (0.333, 0.000, 0.000) in the calculated cell's axes in the down spin, and is 96% Cl p. Its inverse masses along x, y and z are 0.03, 0.08 and 0.02 per electron mass.
The net moment's size is 1.00 μB for the 36 atoms, with Cl 0.00 to 0.29 in the atoms' spheres.
The relaxation and the bands in r²SCAN+rVV10 took 9618 s on 16 CPU cores (AMD EPYC).
The density of states per eV and atom, smeared by 0.1 eV, against the energy in eV from the valence top. An orbital's share counts only what lies in the atoms' spheres. Energies with no states are left out. Columns: total, Cl p, Hg s, Hg p, Hg d, Bi p, up, down.
-6.8: 0.01 0.00 0.00 0.00 0.00 0.00 0.00 0.00
-6.6: 0.13 0.01 0.00 0.00 0.08 0.00 0.07 0.06
-6.4: 0.41 0.04 0.00 0.00 0.24 0.00 0.20 0.21
-6.2: 0.28 0.03 0.00 0.00 0.16 0.00 0.14 0.14
-6.0: 0.04 0.00 0.00 0.00 0.03 0.00 0.02 0.01
-5.8: 0.52 0.03 0.00 0.00 0.37 0.00 0.27 0.24
-5.6: 0.95 0.10 0.00 0.00 0.60 0.00 0.46 0.49
-5.4: 0.73 0.09 0.00 0.00 0.45 0.00 0.37 0.36
-5.2: 1.12 0.14 0.00 0.00 0.68 0.00 0.56 0.56
-5.0: 0.78 0.03 0.00 0.00 0.62 0.00 0.38 0.39
-4.8: 0.05 0.00 0.00 0.00 0.04 0.00 0.02 0.02
-4.6: 0.11 0.03 0.00 0.00 0.00 0.01 0.05 0.05
-4.4: 0.27 0.07 0.00 0.00 0.00 0.03 0.14 0.13
-4.2: 0.49 0.13 0.00 0.00 0.01 0.05 0.25 0.24
-4.0: 0.70 0.19 0.01 0.00 0.02 0.05 0.37 0.33
-3.8: 0.80 0.22 0.02 0.00 0.02 0.05 0.42 0.38
-3.6: 0.96 0.28 0.03 0.00 0.03 0.05 0.48 0.48
-3.4: 0.92 0.28 0.02 0.00 0.02 0.04 0.45 0.47
-3.2: 0.79 0.24 0.02 0.00 0.02 0.04 0.41 0.38
-3.0: 0.78 0.26 0.01 0.01 0.01 0.04 0.39 0.39
-2.8: 0.70 0.23 0.01 0.01 0.01 0.03 0.36 0.34
-2.6: 0.70 0.24 0.00 0.02 0.01 0.02 0.35 0.35
-2.4: 0.79 0.28 0.00 0.02 0.01 0.02 0.38 0.41
-2.2: 0.93 0.34 0.00 0.02 0.01 0.02 0.45 0.48
-2.0: 1.14 0.43 0.00 0.01 0.02 0.01 0.56 0.58
-1.8: 1.16 0.45 0.00 0.01 0.01 0.01 0.57 0.58
-1.6: 1.08 0.42 0.00 0.01 0.01 0.01 0.55 0.52
-1.4: 1.39 0.55 0.00 0.00 0.02 0.01 0.71 0.68
-1.2: 1.58 0.64 0.00 0.00 0.02 0.01 0.80 0.78
-1.0: 1.49 0.61 0.00 0.00 0.03 0.01 0.75 0.74
-0.8: 1.30 0.54 0.00 0.00 0.03 0.01 0.65 0.65
-0.6: 1.27 0.53 0.01 0.00 0.04 0.01 0.63 0.64
-0.4: 1.15 0.49 0.01 0.00 0.04 0.01 0.58 0.57
-0.2: 0.72 0.32 0.00 0.00 0.02 0.00 0.36 0.36
0.0: 0.28 0.13 0.00 0.00 0.00 0.00 0.15 0.14
0.2: 0.02 0.01 0.00 0.00 0.00 0.00 0.01 0.00
0.6: 0.02 0.01 0.00 0.00 0.00 0.00 0.00 0.02
0.8: 0.11 0.05 0.00 0.00 0.00 0.00 0.00 0.11
1.0: 0.01 0.01 0.00 0.00 0.00 0.00 0.00 0.01
2.6: 0.02 0.00 0.00 0.00 0.00 0.01 0.01 0.01
2.8: 0.17 0.06 0.00 0.00 0.00 0.01 0.09 0.08
3.0: 0.38 0.14 0.00 0.00 0.00 0.03 0.20 0.18
3.2: 0.38 0.13 0.00 0.00 0.00 0.04 0.17 0.20
3.4: 0.25 0.05 0.01 0.00 0.00 0.06 0.13 0.12
3.6: 0.32 0.05 0.03 0.00 0.01 0.08 0.16 0.16
3.8: 0.44 0.07 0.03 0.00 0.01 0.13 0.22 0.22
4.0: 0.77 0.12 0.05 0.00 0.01 0.23 0.39 0.38
4.2: 0.79 0.13 0.06 0.00 0.01 0.23 0.39 0.40
4.4: 0.65 0.10 0.01 0.00 0.00 0.25 0.32 0.33
4.6: 0.71 0.11 0.01 0.00 0.00 0.27 0.36 0.35
4.8: 0.40 0.07 0.01 0.00 0.00 0.16 0.20 0.20
5.0: 0.27 0.05 0.01 0.00 0.00 0.09 0.13 0.13
5.2: 0.19 0.03 0.00 0.00 0.00 0.06 0.09 0.10
5.4: 0.12 0.02 0.00 0.00 0.00 0.04 0.06 0.06
6.6: 0.08 0.00 0.00 0.02 0.00 0.00 0.05 0.04
6.8: 0.27 0.02 0.00 0.07 0.00 0.00 0.14 0.13
7.0: 0.33 0.02 0.00 0.09 0.00 0.00 0.16 0.17
7.2: 0.23 0.02 0.00 0.06 0.00 0.00 0.11 0.12
7.4: 0.19 0.01 0.00 0.05 0.00 0.00 0.09 0.10
7.6: 0.17 0.01 0.00 0.04 0.00 0.00 0.09 0.09
7.8: 0.19 0.01 0.00 0.04 0.00 0.00 0.10 0.10
8.0: 0.33 0.02 0.00 0.04 0.00 0.00 0.17 0.16
8.2: 0.33 0.02 0.00 0.03 0.00 0.00 0.16 0.16
8.4: 0.27 0.01 0.00 0.01 0.00 0.00 0.14 0.14
8.6: 0.32 0.02 0.00 0.01 0.00 0.00 0.16 0.16
8.8: 0.41 0.02 0.00 0.01 0.00 0.00 0.21 0.20
9.0: 0.61 0.03 0.00 0.01 0.00 0.01 0.31 0.30

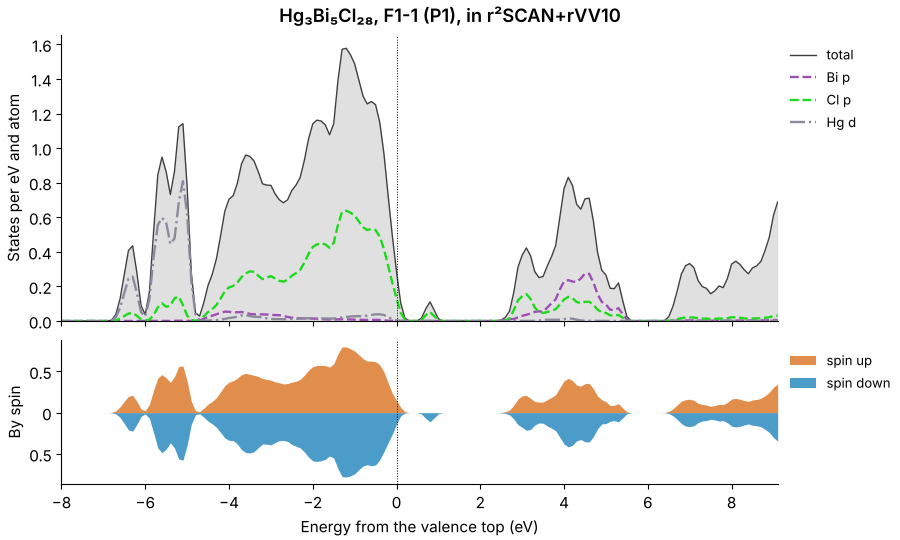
Density of states of F1-1, smeared by 0.1 eV. The gap on the k-mesh is 0.78 eV. The valence top has most weight on Cl p, and the conduction bottom on Cl p. No bands along a path were calculated for this cell of 36 atoms.

F1-SQS, a special quasirandom structure of polymorph F1, has 36 atoms in the cell that was calculated.
Relaxed:
P1; a 7.975, b 9.299, c 15.696, α 105.6, β 90.9, γ 112.1
Hg 0.710 0.028 0.782
Hg 0.729 0.538 0.801
Hg 0.202 0.974 0.672
Bi 0.236 0.552 0.795
Bi 0.228 0.568 0.200
Bi 0.759 0.228 0.383
Bi 0.793 0.778 0.425
Bi 0.242 0.210 0.380
Cl 0.415 0.598 0.412
Cl 0.630 0.010 0.465
Cl 0.909 0.980 0.296
Cl 0.718 0.155 0.027
Cl 0.945 0.554 0.693
Cl 0.548 0.487 0.264
Cl 0.352 0.796 0.068
Cl 0.848 0.896 0.845
Cl 0.800 0.807 0.589
Cl 0.576 0.357 0.491
Cl 0.230 0.387 0.055
Cl 0.504 0.539 0.903
Cl 0.112 0.184 0.742
Cl 0.593 0.814 0.124
Cl 0.954 0.576 0.402
Cl 0.172 0.001 0.471
Cl 0.410 0.049 0.275
Cl 0.602 0.181 0.719
Cl 0.453 0.527 0.675
Cl 0.059 0.306 0.244
Cl 0.011 0.782 0.004
Cl 0.349 0.860 0.846
Cl 0.303 0.776 0.601
Cl 0.047 0.332 0.502
Cl 0.934 0.586 0.167
Cl 0.957 0.465 0.903
Cl 0.528 0.249 0.043
Cl 0.047 0.010 0.076
Hg has 2 or 4 Cl at 2.30–2.88 Å (uncounted ones from 2.97); Bi has 3 to 6 Cl at 2.45–3.06 Å (uncounted ones from 3.05); Cl–Cl contacts of 2.00–2.03 Å.
By those neighbours, no two Hg share an anion; the Bi polyhedra share corners and edges with one another and form isolated groups and sheets. All the bonds between cations and anions together form isolated groups, chains and sheets.
Volume 28.61 Å³/atom. Energy +30.0 meV/atom above DFT's lowest, where the learned potential had +36.5 above its own lowest of these.
On the final k-mesh, 3×3×2, the largest force is 0.034 eV/Å.
The gap is 0.70 eV, and the smallest direct one 0.72 eV.
The valence top lies at k = (0.333, 0.000, 0.000) in the calculated cell's axes in the up spin, and is 88% Cl p, 7% Hg d and 3% Bi s. Its inverse masses along x, y and z are 0.08, 0.07 and 0.11 per electron mass.
The conduction bottom lies at k = (0.000, 0.000, 0.500) in the calculated cell's axes in the down spin, and is 96% Cl p. Its inverse masses along x, y and z are 0.22, 0.00 and 0.00 per electron mass.
The net moment's size is 1.00 μB for the 36 atoms, with Cl 0.00 to 0.27 in the atoms' spheres.
The relaxation and the bands in r²SCAN+rVV10 took 6792 s on 16 CPU cores (AMD EPYC), not counting earlier runs of it.

F2-1, one ordering of polymorph F2, has 36 atoms in the cell that was calculated.
Its relaxation, from the learned potential's structure, with the volume in Å³/atom, the pressure in GPa, the largest force in eV/Å and the energy in meV/atom above the last step's:
28.224 +0.88 0.582 +6.81
27.663 +1.17 0.589 +6.22
27.620 +0.70 0.379 +2.68
27.534 +0.37 0.208 +1.08
27.382 +0.08 0.079 +0.31
27.311 +0.04 0.060 +0.10
27.334 +0.04 0.026 0.00
Relaxed:
P1; a 8.013, b 9.785, c 14.266, α 101.3, β 97.8, γ 112.7
Hg 0.178 0.865 0.604
Hg 0.670 0.381 0.622
Hg 0.681 0.864 0.599
Bi 0.104 0.564 0.269
Bi 0.319 0.598 0.756
Bi 0.197 0.060 0.263
Bi 0.606 0.568 0.290
Bi 0.710 0.079 0.265
Cl 0.377 0.372 0.601
Cl 0.050 0.798 0.369
Cl 0.572 0.054 0.654
Cl 0.016 0.933 0.007
Cl 0.856 0.416 0.365
Cl 0.706 0.428 0.867
Cl 0.113 0.104 0.942
Cl 0.451 0.213 0.178
Cl 0.472 0.124 0.408
Cl 0.761 0.659 0.528
Cl 0.402 0.622 0.946
Cl 0.344 0.508 0.142
Cl 0.302 0.335 0.839
Cl 0.611 0.152 0.947
Cl 0.948 0.362 0.628
Cl 0.532 0.797 0.371
Cl 0.066 0.052 0.647
Cl 0.767 0.843 0.180
Cl 0.340 0.414 0.366
Cl 0.193 0.802 0.791
Cl 0.662 0.770 0.776
Cl 0.961 0.222 0.175
Cl 0.971 0.123 0.408
Cl 0.266 0.659 0.555
Cl 0.986 0.502 0.907
Cl 0.824 0.513 0.137
Cl 0.266 0.832 0.176
Cl 0.558 0.971 0.003
Hg has 2 or 4 Cl at 2.29–2.85 Å (uncounted ones from 2.85); Bi has 4 to 7 Cl at 2.54–3.06 Å (uncounted ones from 3.06); Cl–Cl contacts of 2.00–2.03 Å.
By those neighbours, the Hg polyhedra share corners with one another and form isolated groups; the Bi polyhedra share corners and edges with one another and form isolated groups and chains. All the bonds between cations and anions together form isolated groups and chains.

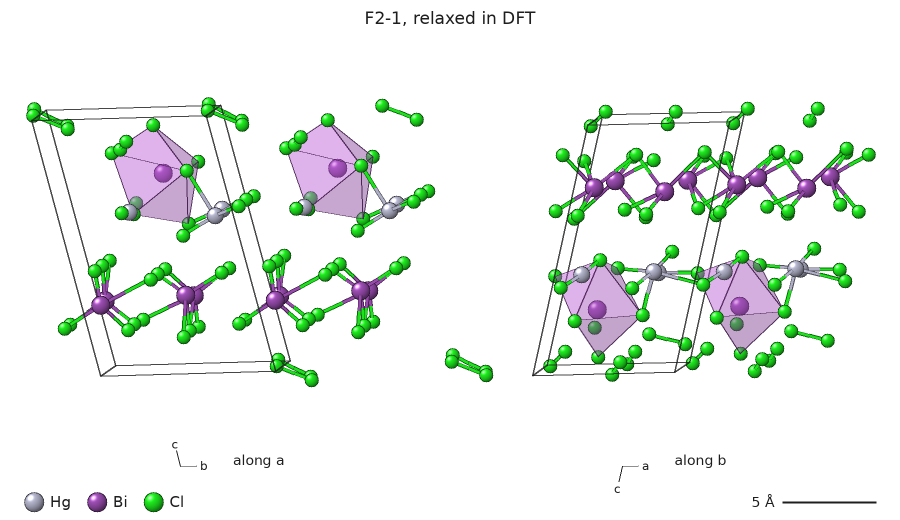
F2-1, relaxed in DFT, seen along a (left) and along b (right), with its conventional cell outlined. Polyhedra are drawn round Bi where four to nine neighbours enclose it.

Volume 27.33 Å³/atom. Energy +0.1 meV/atom above DFT's lowest, where the learned potential had +0.6 above its own lowest of these.
On the final k-mesh, 3×3×2, the largest force is 0.026 eV/Å.
The gap is 0.96 eV, and the smallest direct one 0.97 eV.
The valence top lies at k = (0.000, 0.000, 0.500) in the calculated cell's axes in the down spin, and is 100% Cl p. Its inverse masses along x, y and z are 0.49, 0.05 and 0.01 per electron mass.
The conduction bottom lies at k = (0.000, 0.333, 0.000) in the calculated cell's axes in the down spin, and is 97% Cl p. Its inverse masses along x, y and z are 0.05, 0.02 and 0.01 per electron mass.
The net moment's size is 1.00 μB for the 36 atoms, with Cl 0.00 to 0.29 in the atoms' spheres.
The relaxation and the bands in r²SCAN+rVV10 took 11206 s on 16 CPU cores (Intel(R) Xeon(R) Processor).
The density of states per eV and atom, smeared by 0.1 eV, against the energy in eV from the valence top. An orbital's share counts only what lies in the atoms' spheres. Energies with no states are left out. Columns: total, Cl p, Hg s, Hg p, Hg d, Bi p, up, down.
-7.2: 0.01 0.00 0.00 0.00 0.01 0.00 0.01 0.01
-7.0: 0.13 0.01 0.00 0.00 0.07 0.00 0.07 0.07
-6.8: 0.13 0.01 0.00 0.00 0.08 0.00 0.07 0.07
-6.6: 0.12 0.01 0.00 0.00 0.07 0.00 0.06 0.06
-6.4: 0.36 0.04 0.01 0.00 0.22 0.00 0.18 0.18
-6.2: 0.41 0.02 0.00 0.00 0.31 0.00 0.20 0.21
-6.0: 0.33 0.01 0.00 0.00 0.26 0.00 0.16 0.16
-5.8: 0.48 0.02 0.00 0.00 0.36 0.00 0.24 0.24
-5.6: 1.13 0.09 0.00 0.00 0.79 0.00 0.57 0.56
-5.4: 0.99 0.12 0.00 0.00 0.60 0.00 0.50 0.49
-5.2: 0.83 0.13 0.00 0.00 0.45 0.00 0.41 0.43
-5.0: 0.07 0.02 0.00 0.00 0.02 0.00 0.03 0.04
-4.8: 0.01 0.00 0.00 0.00 0.00 0.00 0.01 0.01
-4.6: 0.10 0.02 0.00 0.00 0.00 0.01 0.05 0.05
-4.4: 0.25 0.06 0.01 0.00 0.01 0.02 0.13 0.12
-4.2: 0.61 0.15 0.03 0.00 0.03 0.04 0.32 0.29
-4.0: 0.84 0.21 0.03 0.00 0.04 0.05 0.45 0.39
-3.8: 0.91 0.25 0.02 0.00 0.03 0.06 0.46 0.45
-3.6: 1.04 0.30 0.01 0.01 0.02 0.07 0.52 0.52
-3.4: 0.95 0.29 0.01 0.01 0.02 0.05 0.45 0.49
-3.2: 0.82 0.27 0.01 0.01 0.01 0.04 0.42 0.40
-3.0: 0.84 0.29 0.00 0.01 0.01 0.04 0.43 0.41
-2.8: 0.84 0.29 0.00 0.02 0.01 0.03 0.42 0.42
-2.6: 0.77 0.27 0.00 0.02 0.01 0.02 0.38 0.39
-2.4: 0.75 0.27 0.00 0.01 0.02 0.01 0.36 0.39
-2.2: 0.85 0.31 0.00 0.01 0.01 0.01 0.43 0.42
-2.0: 1.10 0.42 0.00 0.01 0.01 0.01 0.56 0.54
-1.8: 1.22 0.48 0.00 0.01 0.01 0.01 0.60 0.62
-1.6: 1.39 0.56 0.00 0.00 0.02 0.01 0.70 0.69
-1.4: 1.57 0.64 0.00 0.00 0.03 0.01 0.80 0.76
-1.2: 1.70 0.70 0.00 0.00 0.03 0.01 0.86 0.84
-1.0: 1.59 0.67 0.00 0.00 0.03 0.01 0.78 0.81
-0.8: 1.07 0.45 0.00 0.00 0.03 0.01 0.53 0.53
-0.6: 0.87 0.37 0.00 0.00 0.04 0.00 0.44 0.43
-0.4: 0.80 0.34 0.00 0.00 0.03 0.00 0.38 0.41
-0.2: 0.45 0.21 0.00 0.00 0.01 0.00 0.23 0.22
0.0: 0.20 0.09 0.00 0.00 0.00 0.00 0.12 0.08
0.2: 0.01 0.00 0.00 0.00 0.00 0.00 0.00 0.01
0.8: 0.03 0.01 0.00 0.00 0.00 0.00 0.00 0.03
1.0: 0.10 0.05 0.00 0.00 0.00 0.00 0.00 0.10
1.2: 0.01 0.00 0.00 0.00 0.00 0.00 0.00 0.01
2.6: 0.01 0.00 0.00 0.00 0.00 0.00 0.01 0.01
2.8: 0.14 0.05 0.01 0.00 0.00 0.01 0.08 0.06
3.0: 0.30 0.11 0.01 0.00 0.00 0.02 0.15 0.15
3.2: 0.55 0.19 0.02 0.00 0.00 0.05 0.28 0.27
3.4: 0.46 0.10 0.04 0.00 0.01 0.08 0.22 0.24
3.6: 0.60 0.09 0.05 0.00 0.01 0.17 0.30 0.30
3.8: 0.73 0.12 0.06 0.00 0.01 0.20 0.36 0.36
4.0: 0.64 0.10 0.02 0.00 0.00 0.23 0.32 0.32
4.2: 0.64 0.10 0.01 0.00 0.00 0.25 0.32 0.32
4.4: 0.58 0.09 0.00 0.00 0.00 0.23 0.29 0.29
4.6: 0.67 0.11 0.00 0.00 0.00 0.26 0.34 0.33
4.8: 0.47 0.08 0.00 0.00 0.00 0.18 0.23 0.24
5.0: 0.04 0.01 0.00 0.00 0.00 0.01 0.02 0.02
6.2: 0.01 0.00 0.00 0.00 0.00 0.00 0.00 0.00
6.4: 0.15 0.01 0.00 0.04 0.00 0.00 0.08 0.08
6.6: 0.24 0.02 0.00 0.06 0.00 0.01 0.12 0.12
6.8: 0.18 0.01 0.00 0.05 0.00 0.00 0.09 0.09
7.0: 0.15 0.01 0.00 0.04 0.00 0.00 0.08 0.08
7.2: 0.27 0.02 0.00 0.07 0.00 0.00 0.13 0.13
7.4: 0.31 0.02 0.00 0.08 0.00 0.00 0.16 0.16
7.6: 0.08 0.01 0.00 0.02 0.00 0.00 0.04 0.04
7.8: 0.15 0.01 0.00 0.02 0.00 0.00 0.08 0.07
8.0: 0.23 0.02 0.00 0.03 0.00 0.00 0.12 0.12
8.2: 0.22 0.01 0.00 0.02 0.00 0.00 0.11 0.11
8.4: 0.27 0.01 0.00 0.01 0.00 0.00 0.14 0.13
8.6: 0.40 0.02 0.00 0.01 0.00 0.00 0.20 0.20
8.8: 0.60 0.03 0.00 0.01 0.00 0.00 0.31 0.30
9.0: 0.71 0.03 0.00 0.01 0.00 0.01 0.35 0.35

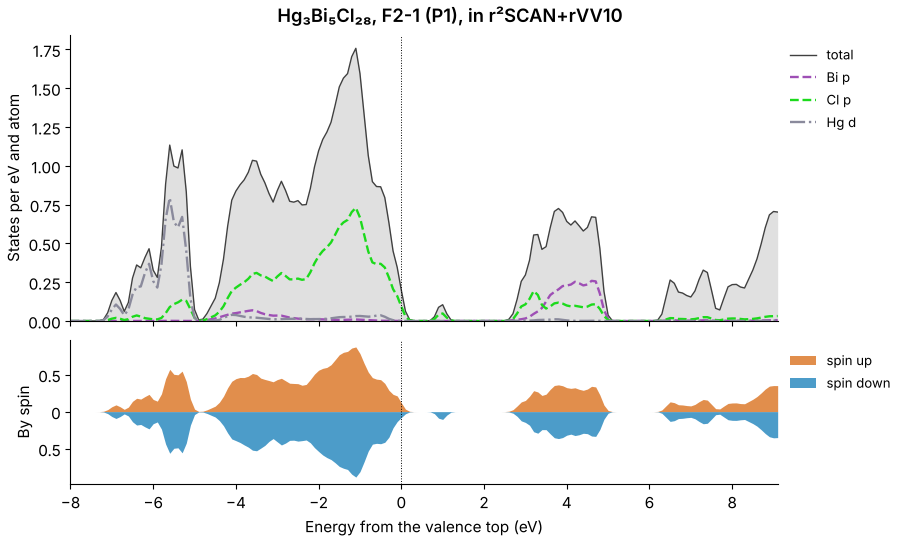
Density of states of F2-1, smeared by 0.1 eV. The gap on the k-mesh is 0.96 eV. The valence top has most weight on Cl p, and the conduction bottom on Cl p. No bands along a path were calculated for this cell of 36 atoms.

F2-4, an ordering of polymorph F2, has 36 atoms in the cell that was calculated.
Relaxed:
P1; a 7.960, b 10.012, c 14.271, α 100.4, β 100.1, γ 111.2
Hg 0.151 0.851 0.592
Hg 0.619 0.510 0.256
Hg 0.644 0.354 0.624
Bi 0.170 0.636 0.277
Bi 0.294 0.580 0.752
Bi 0.218 0.129 0.289
Bi 0.639 0.822 0.588
Bi 0.708 0.087 0.251
Cl 0.344 0.341 0.609
Cl 0.090 0.835 0.393
Cl 0.503 0.036 0.648
Cl 0.004 0.905 0.992
Cl 0.851 0.449 0.348
Cl 0.715 0.436 0.870
Cl 0.068 0.072 0.929
Cl 0.413 0.194 0.160
Cl 0.518 0.150 0.413
Cl 0.788 0.627 0.554
Cl 0.412 0.632 0.946
Cl 0.371 0.538 0.153
Cl 0.312 0.350 0.851
Cl 0.606 0.156 0.949
Cl 0.932 0.341 0.641
Cl 0.571 0.799 0.396
Cl 0.991 0.022 0.640
Cl 0.781 0.866 0.190
Cl 0.352 0.410 0.371
Cl 0.185 0.793 0.777
Cl 0.643 0.751 0.770
Cl 0.971 0.227 0.173
Cl 0.964 0.152 0.409
Cl 0.256 0.630 0.552
Cl 0.997 0.511 0.906
Cl 0.883 0.556 0.134
Cl 0.294 0.855 0.196
Cl 0.563 0.975 0.999
Hg has 2 or 6 Cl at 2.31–2.83 Å (uncounted ones from 2.90); Bi has 3 to 7 Cl at 2.53–3.05 Å (uncounted ones from 3.07); Cl–Cl contacts of 1.99–2.03 Å.
By those neighbours, no two Hg share an anion; the Bi polyhedra share corners and edges with one another and form isolated groups. All the bonds between cations and anions together form isolated groups and chains.
Volume 27.96 Å³/atom. Energy +8.2 meV/atom above DFT's lowest, where the learned potential had +11.7 above its own lowest of these.
On the final k-mesh, 3×3×2, the largest force is 0.030 eV/Å.
The gap is 0.82 eV, and direct.
The valence top lies at k = (0.000, 0.333, 0.000) in the calculated cell's axes in the down spin, and is 100% Cl p. Its inverse masses along x, y and z are 0.39, 0.00 and 0.01 per electron mass.
The conduction bottom lies at k = (0.000, 0.333, 0.000) in the calculated cell's axes in the down spin, and is 97% Cl p. Its inverse masses along x, y and z are 0.03, 0.02 and 0.02 per electron mass.
The net moment's size is 1.00 μB for the 36 atoms, with Cl 0.00 to 0.29 in the atoms' spheres.
The relaxation and the bands in r²SCAN+rVV10 took 11658 s on 16 CPU cores (AMD EPYC).

F3-1, one ordering of polymorph F3, has 36 atoms in the cell that was calculated.
Its relaxation, from the learned potential's structure, with the volume in Å³/atom, the pressure in GPa, the largest force in eV/Å and the energy in meV/atom above the last step's:
28.020 +0.85 0.611 +6.50
27.463 +1.12 0.619 +6.07
27.451 +0.36 0.224 +1.26
27.468 -0.01 0.106 +0.59
27.370 +0.03 0.063 +0.22
27.271 +0.09 0.199 +0.11
27.278 +0.07 0.027 0.00
Relaxed:
P1; a 8.024, b 9.183, c 15.065, α 81.9, β 78.8, γ 64.6
Hg 0.666 0.100 0.369
Hg 0.277 0.549 0.194
Hg 0.197 0.000 0.394
Bi 0.929 0.399 0.121
Bi 0.832 0.976 0.695
Bi 0.703 0.438 0.830
Bi 0.348 0.963 0.681
Bi 0.203 0.431 0.834
Cl 0.307 0.509 0.467
Cl 0.678 0.535 0.443
Cl 0.257 0.303 0.036
Cl 0.064 0.329 0.271
Cl 0.630 0.739 0.362
Cl 0.005 0.691 0.133
Cl 0.661 0.837 0.579
Cl 0.549 0.858 0.810
Cl 0.958 0.105 0.125
Cl 0.783 0.167 0.478
Cl 0.609 0.190 0.853
Cl 0.920 0.223 0.666
Cl 0.483 0.556 0.707
Cl 0.398 0.589 0.937
Cl 0.581 0.926 0.036
Cl 0.046 0.535 0.469
Cl 0.688 0.314 0.033
Cl 0.552 0.445 0.254
Cl 0.099 0.867 0.309
Cl 0.539 0.757 0.125
Cl 0.135 0.836 0.583
Cl 0.051 0.859 0.815
Cl 0.558 0.036 0.255
Cl 0.295 0.129 0.482
Cl 0.107 0.193 0.861
Cl 0.412 0.221 0.666
Cl 0.985 0.553 0.712
Cl 0.884 0.584 0.937
Hg has 2 Cl at 2.31–2.33 Å; Bi has 3 to 5 Cl at 2.52–3.06 Å (uncounted ones from 3.03); Cl–Cl contacts of 2.00–2.02 Å.
By those neighbours, no two Hg share an anion; the Bi polyhedra share corners with one another and form isolated groups. All the bonds between cations and anions together form isolated groups.

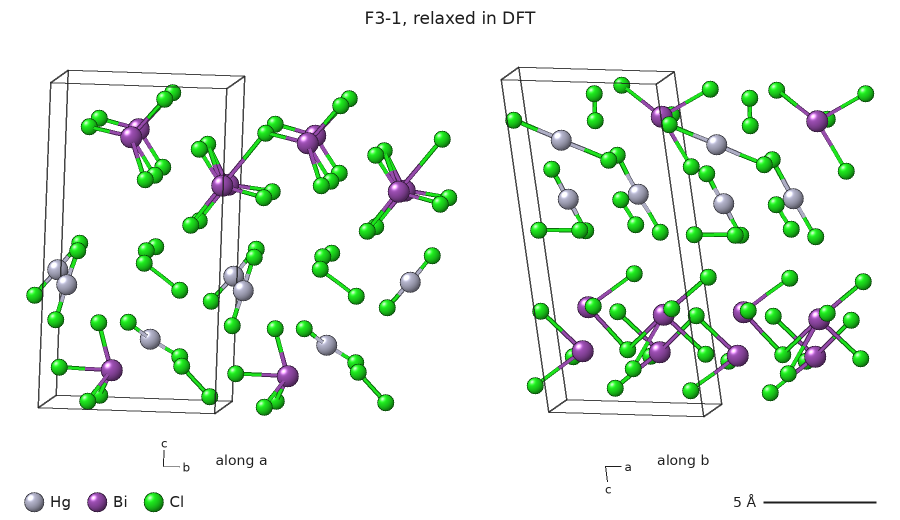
F3-1, relaxed in DFT, seen along a (left) and along b (right), with its conventional cell outlined.

Volume 27.28 Å³/atom. Energy +2.1 meV/atom above DFT's lowest, where the learned potential had +0.8 above its own lowest of these.
On the final k-mesh, 3×3×2, the largest force is 0.052 eV/Å.
The gap is 1.06 eV, and the smallest direct one 1.07 eV.
The valence top lies at k = (0.333, 0.333, 0.500) in the calculated cell's axes in the down spin, and is 97% Cl p. Its inverse masses along x, y and z are 0.12, 0.09 and 0.09 per electron mass.
The conduction bottom lies at k = (0.000, 0.000, 0.000) in the calculated cell's axes in the down spin, and is 97% Cl p. Its inverse masses along x, y and z are 0.06, 0.04 and 0.02 per electron mass.
The net moment's size is 1.00 μB for the 36 atoms, with Cl 0.00 to 0.28 in the atoms' spheres.
The relaxation and the bands in r²SCAN+rVV10 took 7742 s on 16 CPU cores (AMD EPYC).
The density of states per eV and atom, smeared by 0.1 eV, against the energy in eV from the valence top. An orbital's share counts only what lies in the atoms' spheres. Energies with no states are left out. Columns: total, Cl p, Hg s, Hg p, Hg d, Bi p, up, down.
-7.2: 0.01 0.00 0.00 0.00 0.01 0.00 0.01 0.01
-7.0: 0.21 0.02 0.00 0.00 0.12 0.00 0.11 0.11
-6.8: 0.18 0.02 0.00 0.00 0.11 0.00 0.09 0.09
-6.6: 0.37 0.04 0.01 0.00 0.21 0.00 0.18 0.18
-6.4: 0.19 0.01 0.00 0.00 0.13 0.00 0.10 0.10
-6.2: 0.45 0.02 0.00 0.00 0.34 0.00 0.23 0.23
-6.0: 0.49 0.03 0.00 0.00 0.36 0.00 0.25 0.25
-5.8: 0.79 0.04 0.00 0.00 0.59 0.00 0.39 0.39
-5.6: 0.72 0.08 0.00 0.00 0.45 0.00 0.36 0.36
-5.4: 0.90 0.08 0.00 0.00 0.61 0.00 0.45 0.45
-5.2: 0.56 0.07 0.00 0.00 0.35 0.00 0.28 0.28
-5.0: 0.09 0.03 0.00 0.00 0.02 0.00 0.04 0.04
-4.8: 0.05 0.02 0.00 0.00 0.00 0.00 0.02 0.02
-4.4: 0.14 0.04 0.00 0.00 0.00 0.01 0.09 0.04
-4.2: 0.42 0.11 0.01 0.00 0.01 0.03 0.23 0.19
-4.0: 0.75 0.20 0.03 0.00 0.04 0.04 0.37 0.38
-3.8: 0.83 0.22 0.03 0.00 0.03 0.05 0.41 0.42
-3.6: 1.06 0.30 0.02 0.01 0.03 0.07 0.53 0.53
-3.4: 1.07 0.32 0.02 0.01 0.02 0.07 0.54 0.53
-3.2: 0.96 0.30 0.01 0.01 0.02 0.06 0.48 0.48
-3.0: 0.88 0.28 0.01 0.01 0.01 0.04 0.45 0.43
-2.8: 0.77 0.26 0.01 0.02 0.01 0.03 0.38 0.39
-2.6: 0.66 0.23 0.00 0.02 0.01 0.02 0.33 0.33
-2.4: 0.67 0.24 0.00 0.01 0.01 0.01 0.33 0.33
-2.2: 0.79 0.28 0.00 0.01 0.01 0.01 0.40 0.39
-2.0: 0.92 0.34 0.00 0.01 0.01 0.01 0.46 0.47
-1.8: 1.12 0.43 0.00 0.00 0.01 0.01 0.57 0.55
-1.6: 1.43 0.56 0.00 0.00 0.02 0.01 0.72 0.71
-1.4: 1.44 0.58 0.00 0.00 0.02 0.01 0.73 0.71
-1.2: 1.63 0.66 0.00 0.00 0.03 0.01 0.83 0.80
-1.0: 1.80 0.74 0.01 0.00 0.03 0.01 0.90 0.90
-0.8: 1.73 0.73 0.01 0.00 0.03 0.01 0.85 0.88
-0.6: 1.16 0.50 0.00 0.00 0.02 0.01 0.54 0.62
-0.4: 0.54 0.25 0.00 0.00 0.01 0.00 0.26 0.29
-0.2: 0.35 0.16 0.00 0.00 0.00 0.00 0.22 0.13
0.0: 0.37 0.17 0.00 0.00 0.00 0.00 0.21 0.16
0.2: 0.02 0.01 0.00 0.00 0.00 0.00 0.01 0.01
1.0: 0.09 0.04 0.00 0.00 0.00 0.00 0.00 0.09
1.2: 0.05 0.02 0.00 0.00 0.00 0.00 0.00 0.05
2.6: 0.12 0.05 0.00 0.00 0.00 0.00 0.06 0.06
2.8: 0.20 0.08 0.00 0.00 0.00 0.00 0.10 0.10
3.0: 0.23 0.10 0.00 0.00 0.00 0.00 0.12 0.12
3.2: 0.21 0.06 0.02 0.00 0.01 0.01 0.11 0.11
3.4: 0.36 0.09 0.03 0.00 0.01 0.05 0.18 0.18
3.6: 0.39 0.07 0.03 0.00 0.01 0.10 0.20 0.19
3.8: 0.68 0.13 0.06 0.00 0.02 0.15 0.34 0.34
4.0: 0.63 0.10 0.03 0.00 0.01 0.20 0.32 0.31
4.2: 0.69 0.10 0.01 0.00 0.00 0.26 0.35 0.34
4.4: 0.67 0.10 0.01 0.00 0.00 0.26 0.33 0.34
4.6: 0.59 0.09 0.00 0.00 0.00 0.24 0.30 0.30
4.8: 0.55 0.09 0.00 0.00 0.00 0.22 0.28 0.28
5.0: 0.42 0.07 0.00 0.00 0.00 0.16 0.21 0.21
5.2: 0.07 0.01 0.00 0.00 0.00 0.03 0.03 0.04
6.2: 0.07 0.00 0.00 0.02 0.00 0.00 0.04 0.03
6.4: 0.34 0.02 0.00 0.10 0.00 0.00 0.17 0.17
6.6: 0.29 0.02 0.00 0.09 0.00 0.00 0.15 0.15
6.8: 0.22 0.02 0.00 0.06 0.00 0.00 0.11 0.11
7.0: 0.18 0.01 0.00 0.05 0.00 0.00 0.09 0.09
7.2: 0.15 0.01 0.00 0.04 0.00 0.00 0.08 0.08
7.4: 0.19 0.02 0.00 0.05 0.00 0.00 0.10 0.10
7.6: 0.20 0.02 0.00 0.05 0.00 0.00 0.10 0.10
7.8: 0.02 0.00 0.00 0.00 0.00 0.00 0.01 0.01
8.0: 0.09 0.00 0.00 0.00 0.00 0.00 0.05 0.04
8.2: 0.16 0.01 0.00 0.01 0.00 0.00 0.08 0.09
8.4: 0.13 0.01 0.00 0.00 0.00 0.00 0.06 0.06
8.6: 0.41 0.02 0.00 0.01 0.00 0.00 0.21 0.20
8.8: 0.50 0.02 0.00 0.01 0.00 0.00 0.25 0.25
9.0: 0.54 0.02 0.00 0.01 0.00 0.00 0.27 0.27
9.2: 0.68 0.03 0.00 0.01 0.00 0.01 0.34 0.34

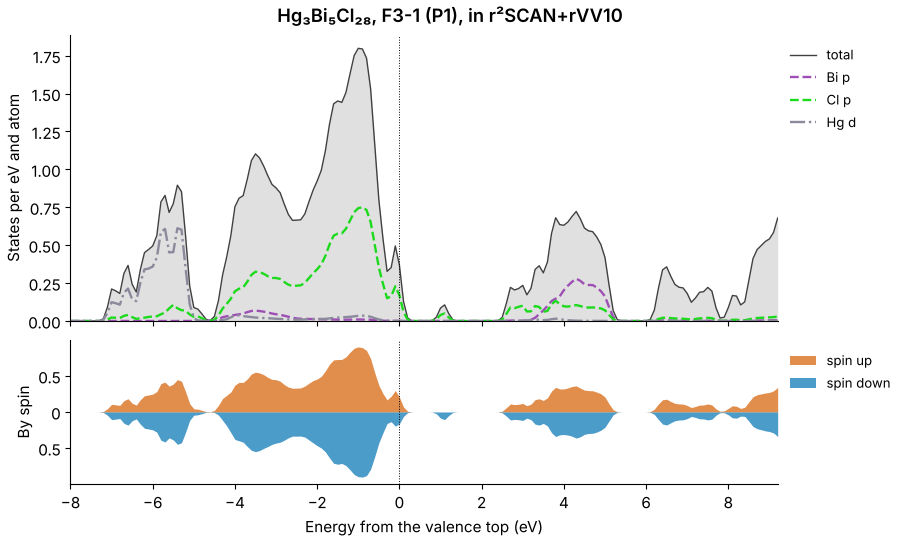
Density of states of F3-1, smeared by 0.1 eV. The gap on the k-mesh is 1.06 eV. The valence top has most weight on Cl p, and the conduction bottom on Cl p. No bands along a path were calculated for this cell of 36 atoms.

S31, an ordered state, has 36 atoms in the cell that was calculated.
Its relaxation, from the learned potential's structure, with the volume in Å³/atom, the pressure in GPa, the largest force in eV/Å and the energy in meV/atom above the last step's:
28.453 +0.83 0.590 +6.98
27.888 +1.10 0.590 +6.47
27.857 +0.55 0.300 +2.06
27.745 +0.14 0.111 +0.52
27.667 +0.04 0.096 +0.23
27.720 +0.05 0.043 +0.04
27.718 +0.08 0.028 0.00
Relaxed:
P1; a 8.063, b 9.836, c 14.183, α 76.5, β 88.5, γ 66.2
Hg 0.973 0.811 0.371
Hg 0.487 0.767 0.386
Hg 0.980 0.525 0.120
Bi 0.719 0.636 0.756
Bi 0.738 0.133 0.742
Bi 0.478 0.411 0.291
Bi 0.231 0.621 0.771
Bi 0.239 0.134 0.750
Cl 0.373 0.337 0.856
Cl 0.316 0.769 0.253
Cl 0.851 0.908 0.662
Cl 0.179 0.471 0.367
Cl 0.934 0.840 0.087
Cl 0.687 0.766 0.502
Cl 0.776 0.246 0.031
Cl 0.050 0.958 0.857
Cl 0.149 0.847 0.481
Cl 0.054 0.535 0.658
Cl 0.418 0.066 0.089
Cl 0.957 0.625 0.894
Cl 0.566 0.127 0.360
Cl 0.969 0.226 0.616
Cl 0.874 0.340 0.835
Cl 0.711 0.171 0.165
Cl 0.356 0.900 0.673
Cl 0.289 0.456 0.102
Cl 0.247 0.021 0.015
Cl 0.938 0.259 0.343
Cl 0.632 0.431 0.441
Cl 0.585 0.966 0.856
Cl 0.785 0.794 0.255
Cl 0.516 0.532 0.659
Cl 0.677 0.574 0.130
Cl 0.496 0.629 0.894
Cl 0.127 0.165 0.254
Cl 0.429 0.228 0.617
Hg has 2 Cl at 2.30–2.36 Å; Bi has 4 to 6 Cl at 2.52–3.05 Å (uncounted ones from 3.14); Cl–Cl contacts of 2.00–2.03 Å.
By those neighbours, no two Hg share an anion; the Bi polyhedra share corners and edges with one another and form isolated groups and chains. All the bonds between cations and anions together form isolated groups and chains.

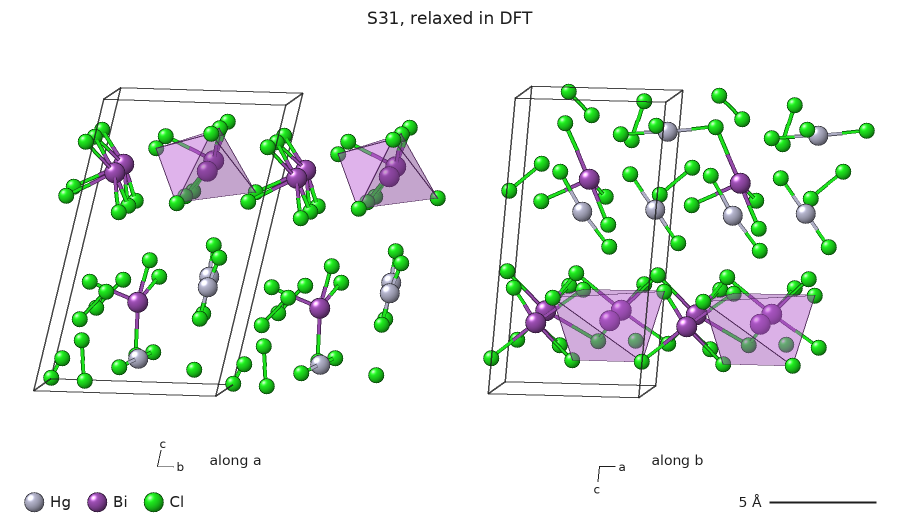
S31, relaxed in DFT, seen along a (left) and along b (right), with its conventional cell outlined. Polyhedra are drawn round Bi where four to nine neighbours enclose it.

Volume 27.72 Å³/atom. Energy +2.2 meV/atom above DFT's lowest, where the learned potential had +1.4 above its own lowest of these.
On the final k-mesh, 3×3×2, the largest force is 0.031 eV/Å.
The gap is 1.21 eV, and direct to within 0.005 eV.
The valence top lies at k = (0.333, 0.333, 0.000) in the calculated cell's axes in the down spin, and is 98% Cl p. Its inverse masses along x, y and z are 0.07, 0.08 and 0.02 per electron mass.
The conduction bottom lies at k = (0.000, 0.333, 0.500) in the calculated cell's axes in the down spin, and is 92% Cl p and 4% Hg d. Its inverse masses along x, y and z are 0.01, 0.01 and 0.09 per electron mass.
The net moment's size is 1.00 μB for the 36 atoms, with Cl 0.00 to 0.35 in the atoms' spheres.
The relaxation and the bands in r²SCAN+rVV10 took 7787 s on 16 CPU cores (AMD EPYC).
The density of states per eV and atom, smeared by 0.1 eV, against the energy in eV from the valence top. An orbital's share counts only what lies in the atoms' spheres. Energies with no states are left out. Columns: total, Cl p, Hg s, Hg p, Hg d, Bi p, up, down.
-6.8: 0.02 0.00 0.00 0.00 0.01 0.00 0.01 0.01
-6.6: 0.23 0.02 0.00 0.00 0.14 0.00 0.12 0.11
-6.4: 0.43 0.05 0.01 0.00 0.25 0.00 0.21 0.22
-6.2: 0.16 0.02 0.00 0.00 0.10 0.00 0.08 0.08
-6.0: 0.14 0.01 0.00 0.00 0.11 0.00 0.08 0.06
-5.8: 0.50 0.02 0.00 0.00 0.39 0.00 0.24 0.26
-5.6: 0.94 0.03 0.00 0.00 0.74 0.00 0.46 0.47
-5.4: 0.65 0.11 0.00 0.00 0.32 0.00 0.33 0.32
-5.2: 1.53 0.18 0.00 0.00 0.96 0.00 0.76 0.76
-5.0: 0.41 0.05 0.00 0.00 0.27 0.00 0.20 0.21
-4.4: 0.03 0.01 0.00 0.00 0.00 0.00 0.02 0.02
-4.2: 0.28 0.07 0.00 0.00 0.01 0.03 0.15 0.13
-4.0: 0.55 0.14 0.02 0.00 0.02 0.05 0.30 0.25
-3.8: 0.82 0.21 0.03 0.00 0.04 0.05 0.41 0.40
-3.6: 0.97 0.27 0.03 0.00 0.03 0.05 0.48 0.49
-3.4: 0.89 0.26 0.02 0.00 0.02 0.05 0.44 0.45
-3.2: 0.84 0.26 0.01 0.01 0.02 0.05 0.44 0.40
-3.0: 0.92 0.29 0.01 0.01 0.02 0.05 0.47 0.45
-2.8: 0.92 0.30 0.01 0.01 0.02 0.05 0.45 0.46
-2.6: 0.73 0.25 0.01 0.01 0.01 0.03 0.36 0.37
-2.4: 0.70 0.24 0.00 0.02 0.01 0.02 0.33 0.37
-2.2: 0.67 0.24 0.00 0.01 0.01 0.01 0.34 0.34
-2.0: 0.77 0.28 0.00 0.01 0.01 0.01 0.39 0.38
-1.8: 1.07 0.40 0.00 0.01 0.01 0.01 0.53 0.53
-1.6: 1.30 0.50 0.00 0.01 0.02 0.01 0.65 0.65
-1.4: 1.28 0.51 0.00 0.00 0.02 0.01 0.63 0.65
-1.2: 1.58 0.63 0.00 0.00 0.02 0.01 0.79 0.79
-1.0: 1.68 0.68 0.00 0.00 0.03 0.01 0.86 0.82
-0.8: 1.63 0.67 0.00 0.00 0.03 0.01 0.84 0.79
-0.6: 1.42 0.60 0.00 0.00 0.03 0.01 0.71 0.71
-0.4: 1.12 0.48 0.01 0.00 0.03 0.01 0.54 0.57
-0.2: 0.96 0.43 0.00 0.00 0.02 0.00 0.50 0.46
0.0: 0.38 0.17 0.00 0.00 0.00 0.00 0.18 0.19
0.2: 0.02 0.01 0.00 0.00 0.00 0.00 0.01 0.01
1.0: 0.01 0.00 0.00 0.00 0.00 0.00 0.00 0.01
1.2: 0.11 0.05 0.00 0.00 0.00 0.00 0.00 0.11
1.4: 0.02 0.01 0.00 0.00 0.00 0.00 0.00 0.02
2.8: 0.01 0.00 0.00 0.00 0.00 0.00 0.01 0.00
3.0: 0.18 0.07 0.00 0.00 0.00 0.01 0.09 0.09
3.2: 0.46 0.18 0.00 0.00 0.00 0.03 0.23 0.23
3.4: 0.37 0.13 0.01 0.00 0.00 0.04 0.19 0.18
3.6: 0.29 0.06 0.03 0.00 0.01 0.05 0.15 0.14
3.8: 0.52 0.09 0.07 0.00 0.02 0.09 0.26 0.26
4.0: 0.55 0.10 0.06 0.00 0.01 0.12 0.26 0.28
4.2: 0.56 0.09 0.02 0.00 0.00 0.19 0.28 0.28
4.4: 0.57 0.09 0.01 0.00 0.00 0.22 0.28 0.29
4.6: 0.68 0.10 0.00 0.00 0.00 0.27 0.34 0.34
4.8: 0.79 0.12 0.00 0.00 0.00 0.31 0.39 0.39
5.0: 0.58 0.10 0.00 0.00 0.00 0.22 0.29 0.29
5.2: 0.26 0.04 0.00 0.00 0.00 0.10 0.13 0.13
5.4: 0.01 0.00 0.00 0.00 0.00 0.00 0.01 0.01
6.4: 0.02 0.00 0.00 0.01 0.00 0.00 0.01 0.01
6.6: 0.13 0.01 0.00 0.04 0.00 0.00 0.07 0.06
6.8: 0.35 0.02 0.00 0.09 0.00 0.00 0.18 0.17
7.0: 0.34 0.03 0.00 0.09 0.00 0.00 0.17 0.17
7.2: 0.19 0.01 0.00 0.05 0.00 0.00 0.10 0.09
7.4: 0.20 0.01 0.00 0.05 0.00 0.00 0.10 0.09
7.6: 0.16 0.01 0.00 0.04 0.00 0.00 0.07 0.09
7.8: 0.16 0.02 0.00 0.04 0.00 0.00 0.09 0.07
8.0: 0.12 0.01 0.00 0.03 0.00 0.00 0.05 0.07
8.2: 0.10 0.00 0.00 0.00 0.00 0.00 0.05 0.05
8.4: 0.31 0.01 0.00 0.01 0.00 0.00 0.16 0.15
8.6: 0.45 0.02 0.00 0.01 0.00 0.00 0.22 0.23
8.8: 0.37 0.02 0.00 0.01 0.00 0.00 0.18 0.18
9.0: 0.56 0.03 0.00 0.01 0.00 0.01 0.28 0.28
9.2: 0.67 0.03 0.00 0.01 0.00 0.01 0.33 0.33

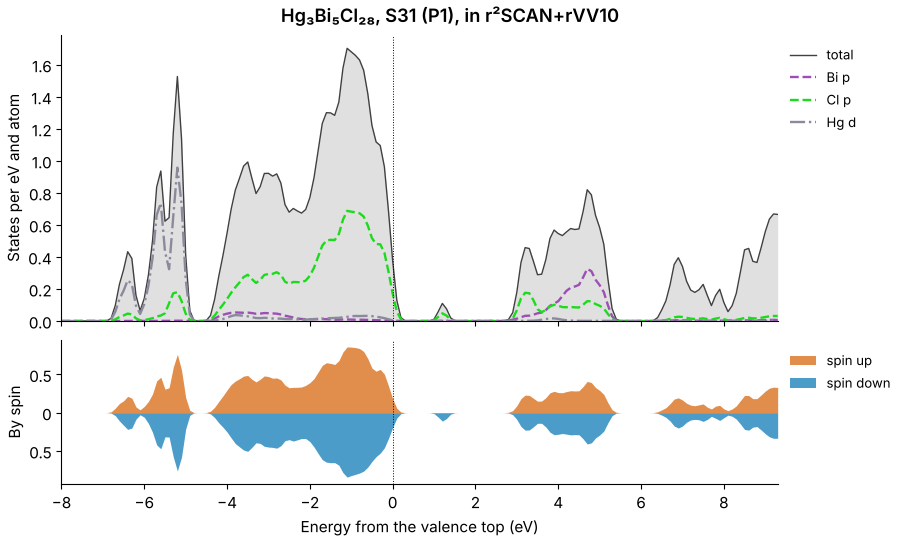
Density of states of S31, smeared by 0.1 eV. The gap on the k-mesh is 1.21 eV. The valence top has most weight on Cl p, and the conduction bottom on Cl p. No bands along a path were calculated for this cell of 36 atoms.

S34, an ordered state, has 36 atoms in the cell that was calculated.
Its relaxation, from the learned potential's structure, with the volume in Å³/atom, the pressure in GPa, the largest force in eV/Å and the energy in meV/atom above the last step's:
28.115 +0.89 0.617 +6.61
27.556 +1.16 0.623 +6.01
27.483 +0.32 0.205 +1.11
27.418 +0.16 0.112 +0.48
27.447 +0.01 0.099 +0.31
27.375 +0.03 0.075 +0.11
27.326 +0.10 0.031 0.00
Relaxed:
P1; a 8.080, b 9.758, c 14.317, α 103.0, β 97.2, γ 113.0
Hg 0.179 0.870 0.620
Hg 0.664 0.379 0.619
Hg 0.672 0.864 0.602
Bi 0.131 0.588 0.261
Bi 0.310 0.595 0.769
Bi 0.090 0.040 0.265
Bi 0.600 0.544 0.291
Bi 0.646 0.099 0.286
Cl 0.371 0.364 0.612
Cl 0.037 0.789 0.373
Cl 0.579 0.061 0.666
Cl 0.998 0.914 0.017
Cl 0.834 0.400 0.372
Cl 0.794 0.550 0.845
Cl 0.091 0.093 0.960
Cl 0.449 0.192 0.178
Cl 0.456 0.114 0.417
Cl 0.755 0.660 0.531
Cl 0.443 0.653 0.957
Cl 0.341 0.485 0.140
Cl 0.267 0.347 0.868
Cl 0.523 0.216 0.913
Cl 0.943 0.365 0.618
Cl 0.527 0.783 0.372
Cl 0.064 0.053 0.669
Cl 0.758 0.824 0.186
Cl 0.334 0.402 0.367
Cl 0.212 0.814 0.811
Cl 0.650 0.763 0.776
Cl 0.940 0.195 0.183
Cl 0.963 0.117 0.415
Cl 0.261 0.664 0.562
Cl 0.958 0.445 0.873
Cl 0.827 0.489 0.136
Cl 0.251 0.810 0.178
Cl 0.677 0.106 0.943
Hg has 2 Cl at 2.31–2.40 Å; Bi has 3 to 5 Cl at 2.53–3.03 Å (uncounted ones from 3.04); Cl–Cl contacts of 2.00–2.01 Å.
By those neighbours, no two Hg share an anion; the Bi polyhedra share corners and edges with one another and form isolated groups. All the bonds between cations and anions together form isolated groups.

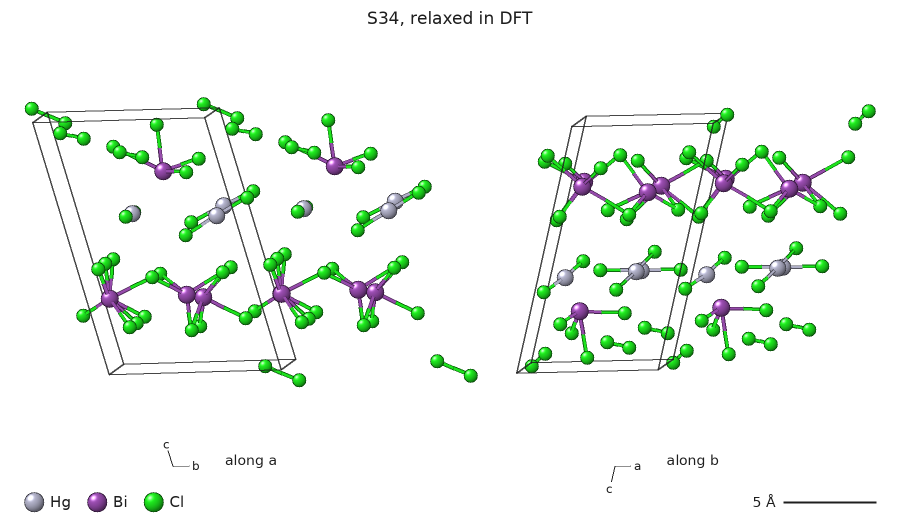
S34, relaxed in DFT, seen along a (left) and along b (right), with its conventional cell outlined.

Volume 27.33 Å³/atom. Energy +2.1 meV/atom above DFT's lowest, where the learned potential had +1.5 above its own lowest of these.
On the final k-mesh, 3×3×2, the largest force is 0.032 eV/Å.
The gap is 0.81 eV, and direct.
The valence top lies at k = (0.333, 0.333, 0.000) in the calculated cell's axes in the down spin, and is 100% Cl p. Its inverse masses along x, y and z are 0.61, 0.04 and 0.01 per electron mass.
The conduction bottom lies at k = (0.333, 0.333, 0.000) in the calculated cell's axes in the down spin, and is 97% Cl p. Its inverse masses along x, y and z are 0.02, 0.06 and 0.02 per electron mass.
The net moment's size is 1.00 μB for the 36 atoms, with Cl 0.00 to 0.29 in the atoms' spheres.
The relaxation and the bands in r²SCAN+rVV10 took 8992 s on 16 CPU cores (AMD EPYC).
The density of states per eV and atom, smeared by 0.1 eV, against the energy in eV from the valence top. An orbital's share counts only what lies in the atoms' spheres. Energies with no states are left out. Columns: total, Cl p, Hg s, Hg p, Hg d, Bi p, up, down.
-7.0: 0.08 0.01 0.00 0.00 0.05 0.00 0.04 0.04
-6.8: 0.27 0.03 0.00 0.00 0.16 0.00 0.14 0.13
-6.6: 0.38 0.04 0.01 0.00 0.23 0.00 0.19 0.19
-6.4: 0.10 0.01 0.00 0.00 0.06 0.00 0.05 0.05
-6.2: 0.28 0.01 0.00 0.00 0.22 0.00 0.14 0.14
-6.0: 0.75 0.04 0.00 0.00 0.56 0.00 0.38 0.37
-5.8: 0.89 0.10 0.00 0.00 0.54 0.00 0.45 0.44
-5.6: 1.06 0.11 0.00 0.00 0.69 0.00 0.53 0.53
-5.4: 0.86 0.03 0.00 0.00 0.70 0.00 0.43 0.43
-5.2: 0.23 0.07 0.00 0.00 0.04 0.00 0.12 0.11
-5.0: 0.09 0.03 0.00 0.00 0.00 0.00 0.04 0.05
-4.8: 0.02 0.01 0.00 0.00 0.00 0.00 0.01 0.01
-4.6: 0.27 0.07 0.00 0.00 0.01 0.03 0.13 0.13
-4.4: 0.57 0.14 0.02 0.00 0.02 0.04 0.30 0.27
-4.2: 0.94 0.25 0.03 0.00 0.04 0.06 0.49 0.46
-4.0: 0.86 0.24 0.02 0.00 0.03 0.05 0.45 0.41
-3.8: 0.89 0.26 0.02 0.00 0.02 0.06 0.45 0.44
-3.6: 0.87 0.26 0.01 0.01 0.02 0.05 0.44 0.43
-3.4: 0.77 0.24 0.01 0.01 0.01 0.04 0.38 0.39
-3.2: 0.83 0.27 0.01 0.01 0.01 0.04 0.40 0.42
-3.0: 0.76 0.26 0.00 0.01 0.01 0.03 0.38 0.38
-2.8: 0.85 0.30 0.00 0.02 0.01 0.02 0.42 0.43
-2.6: 0.80 0.29 0.00 0.02 0.01 0.01 0.40 0.40
-2.4: 0.85 0.31 0.00 0.01 0.01 0.01 0.42 0.42
-2.2: 1.05 0.40 0.00 0.01 0.01 0.01 0.54 0.51
-2.0: 1.19 0.46 0.00 0.01 0.01 0.01 0.59 0.61
-1.8: 1.36 0.54 0.00 0.00 0.02 0.01 0.68 0.68
-1.6: 1.52 0.61 0.00 0.00 0.02 0.01 0.77 0.75
-1.4: 1.66 0.68 0.00 0.00 0.03 0.01 0.83 0.83
-1.2: 1.65 0.68 0.00 0.00 0.03 0.01 0.82 0.83
-1.0: 1.34 0.56 0.00 0.00 0.03 0.01 0.66 0.68
-0.8: 0.94 0.40 0.01 0.00 0.03 0.00 0.47 0.48
-0.6: 0.77 0.33 0.00 0.00 0.03 0.00 0.39 0.38
-0.4: 0.22 0.10 0.00 0.00 0.01 0.00 0.13 0.09
-0.2: 0.30 0.14 0.00 0.00 0.00 0.00 0.15 0.15
0.0: 0.22 0.10 0.00 0.00 0.00 0.00 0.11 0.11
0.2: 0.02 0.01 0.00 0.00 0.00 0.00 0.01 0.01
0.6: 0.01 0.01 0.00 0.00 0.00 0.00 0.00 0.01
0.8: 0.11 0.05 0.00 0.00 0.00 0.00 0.00 0.11
1.0: 0.02 0.01 0.00 0.00 0.00 0.00 0.00 0.02
2.4: 0.01 0.00 0.00 0.00 0.00 0.00 0.01 0.01
2.6: 0.18 0.07 0.00 0.00 0.00 0.01 0.09 0.08
2.8: 0.38 0.14 0.01 0.00 0.00 0.02 0.19 0.19
3.0: 0.25 0.06 0.01 0.00 0.00 0.05 0.12 0.13
3.2: 0.30 0.05 0.03 0.00 0.01 0.07 0.15 0.15
3.4: 0.66 0.15 0.04 0.00 0.01 0.13 0.33 0.32
3.6: 0.75 0.14 0.06 0.00 0.01 0.18 0.37 0.38
3.8: 0.66 0.10 0.03 0.00 0.01 0.22 0.33 0.33
4.0: 0.66 0.10 0.01 0.00 0.00 0.24 0.33 0.33
4.2: 0.75 0.11 0.01 0.00 0.00 0.30 0.37 0.38
4.4: 0.65 0.10 0.01 0.00 0.00 0.25 0.33 0.33
4.6: 0.41 0.07 0.00 0.00 0.00 0.15 0.21 0.20
4.8: 0.17 0.03 0.00 0.00 0.00 0.06 0.08 0.09
6.2: 0.07 0.00 0.00 0.02 0.00 0.00 0.04 0.04
6.4: 0.12 0.01 0.00 0.03 0.00 0.00 0.06 0.06
6.6: 0.24 0.02 0.00 0.06 0.00 0.00 0.12 0.12
6.8: 0.27 0.02 0.00 0.07 0.00 0.00 0.13 0.13
7.0: 0.32 0.02 0.00 0.09 0.00 0.00 0.16 0.16
7.2: 0.22 0.02 0.00 0.06 0.00 0.00 0.11 0.11
7.4: 0.14 0.01 0.00 0.04 0.00 0.00 0.07 0.07
7.6: 0.10 0.01 0.00 0.02 0.00 0.00 0.05 0.05
7.8: 0.27 0.02 0.00 0.04 0.00 0.00 0.14 0.13
8.0: 0.32 0.02 0.00 0.02 0.00 0.00 0.16 0.16
8.2: 0.27 0.01 0.00 0.01 0.00 0.00 0.13 0.13
8.4: 0.38 0.02 0.00 0.01 0.00 0.00 0.19 0.19
8.6: 0.53 0.02 0.00 0.01 0.00 0.00 0.27 0.26
8.8: 0.65 0.03 0.00 0.01 0.00 0.01 0.33 0.32

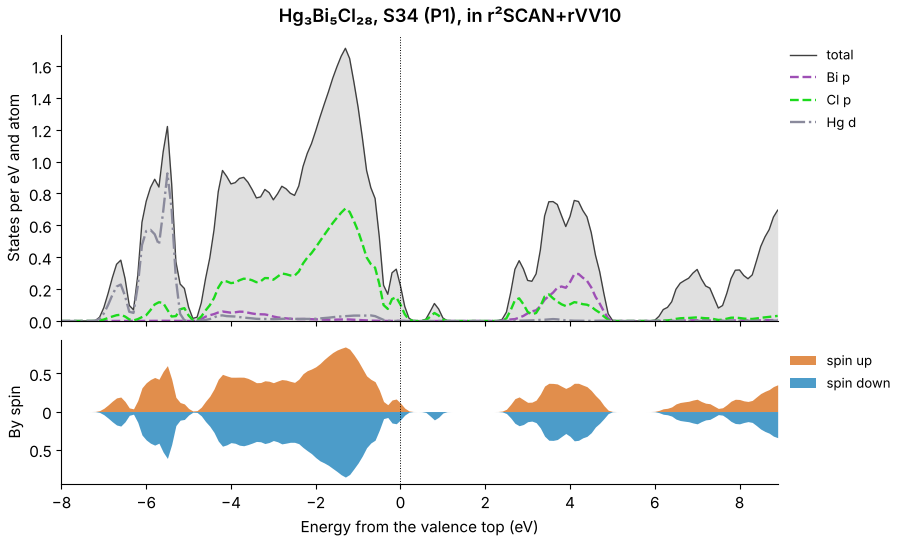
Density of states of S34, smeared by 0.1 eV. The gap on the k-mesh is 0.81 eV. The valence top has most weight on Cl p, and the conduction bottom on Cl p. No bands along a path were calculated for this cell of 36 atoms.

S370, an ordered state, has 36 atoms in the cell that was calculated.
Its relaxation, from the learned potential's structure, with the volume in Å³/atom, the pressure in GPa, the largest force in eV/Å and the energy in meV/atom above the last step's:
28.119 +0.89 0.497 +4.87
28.685 +0.63 0.487 +5.48
28.019 +0.54 0.290 +1.54
27.944 -0.02 0.169 +0.85
28.000 -0.06 0.107 +0.33
27.932 +0.11 0.364 +0.45
27.931 +0.15 0.152 +0.17
27.937 +0.10 0.076 +0.05
27.932 +0.04 0.019 0.00
Relaxed:
P1; a 10.412, b 10.430, c 10.541, α 66.0, β 75.0, γ 79.1
Hg 0.309 0.320 0.003
Hg 0.971 0.465 0.183
Hg 0.156 0.543 0.683
Bi 0.544 0.057 0.273
Bi 0.192 0.232 0.479
Bi 0.717 0.730 0.964
Bi 0.793 0.798 0.535
Bi 0.361 0.954 0.846
Cl 0.164 0.988 0.684
Cl 0.531 0.317 0.018
Cl 0.315 0.240 0.730
Cl 0.487 0.230 0.400
Cl 0.268 0.085 0.308
Cl 0.822 0.045 0.978
Cl 0.889 0.220 0.817
Cl 0.959 0.229 0.444
Cl 0.294 0.603 0.787
Cl 0.036 0.458 0.578
Cl 0.198 0.470 0.211
Cl 0.083 0.309 0.009
Cl 0.564 0.373 0.629
Cl 0.718 0.493 0.523
Cl 0.737 0.468 0.174
Cl 0.027 0.826 0.533
Cl 0.693 0.798 0.215
Cl 0.974 0.713 0.944
Cl 0.782 0.580 0.803
Cl 0.297 0.735 0.281
Cl 0.395 0.577 0.421
Cl 0.463 0.680 0.967
Cl 0.791 0.051 0.318
Cl 0.500 0.000 0.994
Cl 0.708 0.950 0.697
Cl 0.501 0.856 0.522
Cl 0.916 0.701 0.306
Cl 0.166 0.929 0.042
Hg has 2 or 5 Cl at 2.31–2.83 Å (uncounted ones from 2.91); Bi has 5 or 6 Cl at 2.46–2.99 Å (uncounted ones from 3.01); Cl–Cl contacts of 2.01–2.02 Å.
By those neighbours, the Hg polyhedra share corners with one another and form isolated groups; the Bi polyhedra share corners and edges with one another and form isolated groups. All the bonds between cations and anions together form isolated groups and chains.

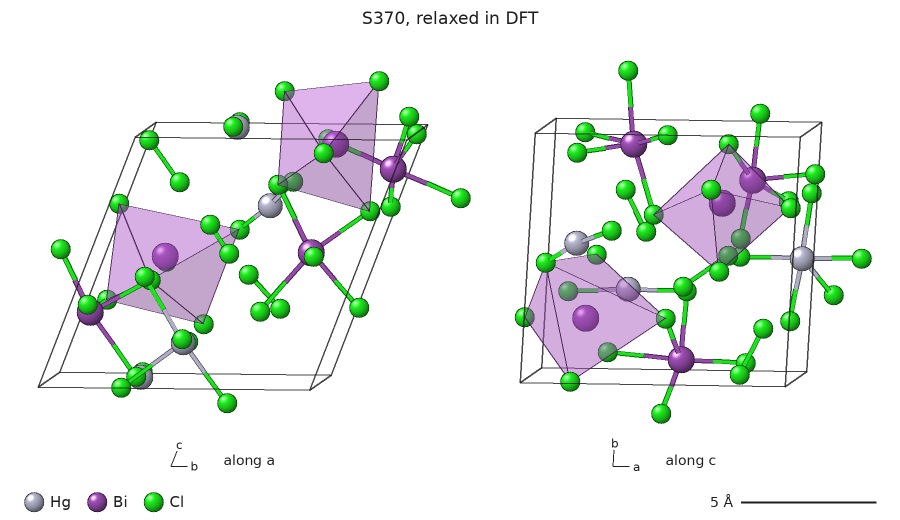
S370, relaxed in DFT, seen along a (left) and along c (right), with its conventional cell outlined. Polyhedra are drawn round Bi where four to nine neighbours enclose it.

Volume 27.93 Å³/atom. Energy 0.0 meV/atom above DFT's lowest, where the learned potential had +6.0 above its own lowest of these.
On the final k-mesh, 3×3×3, the largest force is 0.018 eV/Å.
The gap is 1.04 eV, and the smallest direct one 1.06 eV.
The valence top lies at k = (0.333, 0.000, 0.333) in the calculated cell's axes in the down spin, and is 97% Cl p. Its inverse masses along x, y and z are 0.10, 0.09 and 0.18 per electron mass.
The conduction bottom lies at k = (0.333, -0.333, 0.333) in the calculated cell's axes in the down spin, and is 94% Cl p. Its inverse masses along x, y and z are 0.04, 0.14 and 0.11 per electron mass.
The net moment's size is 1.00 μB for the 36 atoms, with Cl 0.00 to 0.28 in the atoms' spheres.
The relaxation and the bands in r²SCAN+rVV10 took 17303 s on 16 CPU cores (AMD EPYC).
The bands nearest the valence top, in eV from it, for the up spin:
Γ: -0.31 -0.28 -0.23 -0.21 -0.18 -0.13 -0.05 -0.02 3.17 3.31 3.34 3.38 3.63 3.77 3.79 3.94
X: -0.31 -0.28 -0.23 -0.23 -0.16 -0.14 -0.07 -0.05 3.11 3.32 3.37 3.50 3.59 3.67 3.88 3.98
Y: -0.31 -0.29 -0.22 -0.18 -0.15 -0.08 -0.07 -0.03 3.17 3.28 3.35 3.38 3.55 3.68 3.84 3.97
Z: -0.34 -0.29 -0.25 -0.17 -0.15 -0.09 -0.05 -0.01 3.15 3.31 3.35 3.40 3.61 3.64 3.83 3.90
R: -0.33 -0.31 -0.22 -0.21 -0.17 -0.14 -0.09 -0.03 3.14 3.31 3.37 3.49 3.59 3.70 3.83 3.95
T: -0.29 -0.27 -0.23 -0.20 -0.17 -0.14 -0.06 0.00 3.17 3.32 3.41 3.42 3.57 3.65 3.76 3.99
U: -0.32 -0.29 -0.25 -0.23 -0.18 -0.09 -0.05 -0.03 3.13 3.32 3.36 3.46 3.53 3.67 3.79 3.98
V: -0.34 -0.29 -0.25 -0.22 -0.18 -0.12 -0.07 -0.06 3.15 3.29 3.32 3.48 3.53 3.71 3.79 3.98
0.2 of the way from Γ to X: -0.30 -0.28 -0.24 -0.21 -0.18 -0.13 -0.05 -0.02 3.16 3.32 3.34 3.38 3.63 3.75 3.80 3.95
0.4 of the way from Γ to X: -0.30 -0.26 -0.25 -0.22 -0.17 -0.13 -0.06 -0.03 3.15 3.32 3.35 3.40 3.62 3.73 3.82 3.96
0.6 of the way from Γ to X: -0.30 -0.27 -0.24 -0.23 -0.17 -0.14 -0.07 -0.04 3.13 3.32 3.36 3.44 3.61 3.71 3.85 3.97
0.8 of the way from Γ to X: -0.31 -0.28 -0.24 -0.22 -0.16 -0.14 -0.07 -0.04 3.12 3.32 3.37 3.48 3.59 3.68 3.87 3.98
0.2 of the way from Y to Γ: -0.31 -0.28 -0.22 -0.18 -0.15 -0.08 -0.07 -0.03 3.16 3.29 3.35 3.38 3.56 3.69 3.83 3.97
0.4 of the way from Y to Γ: -0.31 -0.28 -0.22 -0.19 -0.17 -0.10 -0.07 -0.03 3.16 3.30 3.34 3.37 3.58 3.71 3.82 3.97
0.6 of the way from Y to Γ: -0.30 -0.28 -0.23 -0.20 -0.17 -0.11 -0.06 -0.02 3.16 3.31 3.34 3.38 3.61 3.74 3.80 3.96
0.8 of the way from Y to Γ: -0.31 -0.28 -0.24 -0.21 -0.18 -0.12 -0.05 -0.02 3.16 3.31 3.33 3.38 3.62 3.76 3.79 3.94
0.2 of the way from Γ to Z: -0.32 -0.27 -0.23 -0.21 -0.17 -0.12 -0.05 -0.02 3.16 3.32 3.34 3.38 3.62 3.76 3.80 3.93
0.4 of the way from Γ to Z: -0.32 -0.27 -0.23 -0.21 -0.17 -0.12 -0.06 -0.02 3.16 3.32 3.34 3.38 3.60 3.75 3.82 3.90
0.6 of the way from Γ to Z: -0.33 -0.27 -0.24 -0.19 -0.16 -0.10 -0.06 -0.02 3.15 3.32 3.35 3.38 3.59 3.71 3.83 3.90
0.8 of the way from Γ to Z: -0.34 -0.28 -0.25 -0.17 -0.16 -0.09 -0.06 -0.02 3.15 3.31 3.35 3.39 3.59 3.67 3.83 3.90
0.2 of the way from R to Γ: -0.32 -0.30 -0.22 -0.21 -0.17 -0.14 -0.08 -0.03 3.14 3.31 3.37 3.48 3.59 3.70 3.84 3.95
0.4 of the way from R to Γ: -0.31 -0.28 -0.22 -0.21 -0.18 -0.14 -0.07 -0.02 3.15 3.32 3.38 3.44 3.58 3.71 3.84 3.95
0.6 of the way from R to Γ: -0.30 -0.27 -0.23 -0.21 -0.18 -0.14 -0.06 -0.02 3.15 3.32 3.38 3.40 3.59 3.73 3.83 3.95
0.8 of the way from R to Γ: -0.30 -0.27 -0.24 -0.21 -0.18 -0.13 -0.05 -0.02 3.16 3.32 3.34 3.39 3.62 3.75 3.81 3.95
0.2 of the way from Γ to T: -0.30 -0.28 -0.23 -0.21 -0.18 -0.13 -0.05 -0.02 3.16 3.32 3.34 3.39 3.62 3.76 3.80 3.92
0.4 of the way from Γ to T: -0.30 -0.27 -0.23 -0.21 -0.18 -0.14 -0.05 -0.01 3.16 3.33 3.35 3.40 3.60 3.75 3.83 3.88
0.6 of the way from Γ to T: -0.29 -0.26 -0.23 -0.20 -0.18 -0.14 -0.05 -0.01 3.16 3.32 3.38 3.41 3.58 3.73 3.79 3.91
0.8 of the way from Γ to T: -0.29 -0.27 -0.23 -0.20 -0.18 -0.14 -0.05 0.00 3.17 3.32 3.40 3.42 3.58 3.68 3.76 3.97
0.2 of the way from U to Γ: -0.30 -0.28 -0.24 -0.23 -0.17 -0.09 -0.06 -0.04 3.13 3.31 3.36 3.46 3.55 3.67 3.78 3.98
0.4 of the way from U to Γ: -0.30 -0.26 -0.23 -0.22 -0.17 -0.10 -0.06 -0.03 3.14 3.31 3.37 3.44 3.59 3.68 3.78 3.99
0.6 of the way from U to Γ: -0.30 -0.26 -0.22 -0.21 -0.18 -0.12 -0.06 -0.02 3.15 3.32 3.36 3.40 3.61 3.71 3.81 3.98
0.8 of the way from U to Γ: -0.30 -0.26 -0.23 -0.21 -0.18 -0.13 -0.06 -0.02 3.16 3.32 3.34 3.38 3.62 3.75 3.80 3.95
0.2 of the way from Γ to V: -0.31 -0.28 -0.25 -0.21 -0.17 -0.12 -0.06 -0.02 3.16 3.31 3.34 3.38 3.61 3.76 3.80 3.95
0.4 of the way from Γ to V: -0.31 -0.29 -0.26 -0.21 -0.16 -0.12 -0.07 -0.03 3.15 3.31 3.35 3.38 3.58 3.74 3.81 3.97
0.6 of the way from Γ to V: -0.31 -0.29 -0.26 -0.21 -0.17 -0.11 -0.07 -0.05 3.14 3.30 3.34 3.42 3.56 3.72 3.81 3.98
0.8 of the way from Γ to V: -0.33 -0.29 -0.25 -0.22 -0.17 -0.12 -0.07 -0.06 3.14 3.29 3.32 3.46 3.54 3.71 3.80 3.98
The bands nearest the valence top, in eV from it, for the down spin:
Γ: -0.37 -0.28 -0.25 -0.21 -0.17 -0.13 -0.05 -0.01 1.05 3.18 3.32 3.34 3.40 3.63 3.77 3.80
X: -0.38 -0.29 -0.28 -0.23 -0.18 -0.14 -0.07 -0.04 1.04 3.13 3.32 3.38 3.51 3.59 3.67 3.88
Y: -0.36 -0.28 -0.22 -0.18 -0.16 -0.08 -0.07 -0.04 1.05 3.18 3.29 3.36 3.38 3.56 3.68 3.85
Z: -0.34 -0.30 -0.26 -0.22 -0.15 -0.09 -0.05 -0.02 1.05 3.16 3.32 3.36 3.40 3.62 3.64 3.83
R: -0.34 -0.31 -0.27 -0.21 -0.16 -0.13 -0.08 -0.03 1.03 3.15 3.31 3.38 3.50 3.60 3.70 3.84
T: -0.31 -0.28 -0.25 -0.20 -0.19 -0.14 -0.05 0.00 1.06 3.19 3.33 3.42 3.43 3.58 3.66 3.76
U: -0.34 -0.30 -0.27 -0.23 -0.20 -0.11 -0.06 -0.03 1.05 3.14 3.32 3.37 3.47 3.54 3.67 3.79
V: -0.38 -0.29 -0.27 -0.24 -0.20 -0.12 -0.08 -0.06 1.05 3.17 3.29 3.33 3.49 3.53 3.71 3.80
0.2 of the way from Γ to X: -0.37 -0.28 -0.25 -0.22 -0.17 -0.13 -0.05 -0.01 1.05 3.17 3.32 3.35 3.40 3.63 3.76 3.81
0.4 of the way from Γ to X: -0.37 -0.29 -0.25 -0.23 -0.17 -0.14 -0.06 -0.02 1.05 3.16 3.33 3.36 3.41 3.62 3.74 3.83
0.6 of the way from Γ to X: -0.37 -0.29 -0.26 -0.23 -0.18 -0.14 -0.06 -0.03 1.05 3.15 3.32 3.38 3.44 3.61 3.71 3.86
0.8 of the way from Γ to X: -0.38 -0.29 -0.27 -0.23 -0.18 -0.14 -0.07 -0.03 1.04 3.13 3.32 3.38 3.49 3.60 3.69 3.88
0.2 of the way from Y to Γ: -0.36 -0.28 -0.22 -0.19 -0.16 -0.08 -0.07 -0.03 1.05 3.18 3.29 3.36 3.38 3.57 3.69 3.84
0.4 of the way from Y to Γ: -0.35 -0.28 -0.22 -0.20 -0.16 -0.10 -0.07 -0.03 1.05 3.18 3.31 3.35 3.38 3.59 3.72 3.83
0.6 of the way from Y to Γ: -0.35 -0.28 -0.23 -0.22 -0.17 -0.12 -0.06 -0.02 1.05 3.18 3.32 3.34 3.39 3.61 3.74 3.81
0.8 of the way from Y to Γ: -0.36 -0.28 -0.24 -0.21 -0.17 -0.13 -0.05 -0.01 1.05 3.18 3.32 3.34 3.39 3.63 3.76 3.80
0.2 of the way from Γ to Z: -0.37 -0.28 -0.25 -0.22 -0.17 -0.13 -0.05 -0.01 1.05 3.18 3.32 3.34 3.39 3.62 3.77 3.81
0.4 of the way from Γ to Z: -0.36 -0.29 -0.24 -0.22 -0.16 -0.11 -0.05 -0.02 1.05 3.17 3.32 3.35 3.39 3.61 3.75 3.83
0.6 of the way from Γ to Z: -0.36 -0.30 -0.25 -0.22 -0.15 -0.10 -0.06 -0.02 1.05 3.17 3.32 3.36 3.40 3.59 3.72 3.84
0.8 of the way from Γ to Z: -0.35 -0.30 -0.26 -0.22 -0.15 -0.09 -0.05 -0.02 1.05 3.16 3.32 3.36 3.40 3.60 3.67 3.84
0.2 of the way from R to Γ: -0.35 -0.31 -0.26 -0.21 -0.17 -0.13 -0.08 -0.02 1.03 3.16 3.32 3.38 3.49 3.59 3.71 3.85
0.4 of the way from R to Γ: -0.34 -0.30 -0.26 -0.21 -0.17 -0.14 -0.07 -0.01 1.04 3.16 3.32 3.39 3.45 3.58 3.72 3.86
0.6 of the way from R to Γ: -0.35 -0.29 -0.26 -0.21 -0.17 -0.14 -0.06 -0.01 1.05 3.17 3.32 3.39 3.41 3.60 3.73 3.84
0.8 of the way from R to Γ: -0.37 -0.28 -0.26 -0.21 -0.17 -0.14 -0.05 -0.01 1.05 3.18 3.33 3.35 3.40 3.62 3.76 3.82
0.2 of the way from Γ to T: -0.37 -0.28 -0.25 -0.21 -0.17 -0.14 -0.05 -0.01 1.05 3.18 3.33 3.35 3.40 3.62 3.77 3.81
0.4 of the way from Γ to T: -0.35 -0.28 -0.25 -0.21 -0.17 -0.14 -0.05 -0.01 1.05 3.18 3.33 3.37 3.41 3.60 3.76 3.83
0.6 of the way from Γ to T: -0.33 -0.28 -0.25 -0.20 -0.18 -0.14 -0.05 0.00 1.06 3.18 3.33 3.39 3.42 3.59 3.73 3.79
0.8 of the way from Γ to T: -0.32 -0.28 -0.25 -0.20 -0.19 -0.14 -0.05 0.00 1.06 3.18 3.33 3.41 3.43 3.58 3.68 3.77
0.2 of the way from U to Γ: -0.35 -0.28 -0.26 -0.23 -0.20 -0.10 -0.06 -0.04 1.05 3.15 3.32 3.37 3.47 3.55 3.67 3.78
0.4 of the way from U to Γ: -0.36 -0.28 -0.24 -0.22 -0.19 -0.10 -0.07 -0.03 1.04 3.16 3.32 3.38 3.45 3.60 3.68 3.79
0.6 of the way from U to Γ: -0.36 -0.29 -0.23 -0.21 -0.18 -0.11 -0.06 -0.02 1.05 3.17 3.32 3.38 3.41 3.62 3.71 3.82
0.8 of the way from U to Γ: -0.37 -0.28 -0.24 -0.21 -0.17 -0.13 -0.05 -0.01 1.05 3.18 3.32 3.35 3.40 3.63 3.75 3.82
0.2 of the way from Γ to V: -0.37 -0.29 -0.25 -0.22 -0.17 -0.13 -0.05 -0.02 1.05 3.17 3.32 3.35 3.39 3.62 3.76 3.81
0.4 of the way from Γ to V: -0.36 -0.30 -0.26 -0.23 -0.17 -0.12 -0.06 -0.03 1.05 3.16 3.32 3.35 3.40 3.59 3.74 3.82
0.6 of the way from Γ to V: -0.36 -0.29 -0.27 -0.23 -0.19 -0.11 -0.07 -0.04 1.05 3.15 3.31 3.35 3.43 3.56 3.73 3.82
0.8 of the way from Γ to V: -0.37 -0.29 -0.27 -0.23 -0.20 -0.11 -0.08 -0.06 1.05 3.16 3.30 3.33 3.47 3.54 3.71 3.81
The density of states per eV and atom, smeared by 0.1 eV, against the energy in eV from the valence top. An orbital's share counts only what lies in the atoms' spheres. Energies with no states are left out. Columns: total, Cl p, Hg s, Hg p, Hg d, Bi p, up, down.
-6.6: 0.16 0.02 0.00 0.00 0.09 0.00 0.08 0.08
-6.4: 0.32 0.03 0.00 0.00 0.19 0.00 0.16 0.16
-6.2: 0.09 0.01 0.00 0.00 0.06 0.00 0.05 0.05
-6.0: 0.27 0.02 0.00 0.00 0.18 0.00 0.14 0.14
-5.8: 0.61 0.02 0.00 0.00 0.47 0.00 0.31 0.31
-5.6: 0.56 0.03 0.00 0.00 0.43 0.00 0.28 0.28
-5.4: 0.97 0.10 0.00 0.00 0.63 0.00 0.49 0.49
-5.2: 1.43 0.16 0.00 0.00 0.91 0.00 0.72 0.72
-5.0: 0.57 0.09 0.00 0.00 0.30 0.00 0.28 0.29
-4.8: 0.02 0.00 0.00 0.00 0.01 0.00 0.01 0.01
-4.4: 0.01 0.00 0.00 0.00 0.00 0.00 0.01 0.00
-4.2: 0.23 0.06 0.01 0.00 0.01 0.01 0.17 0.06
-4.0: 0.54 0.13 0.03 0.00 0.03 0.03 0.27 0.27
-3.8: 0.75 0.18 0.03 0.00 0.04 0.05 0.37 0.38
-3.6: 0.69 0.18 0.03 0.00 0.03 0.05 0.34 0.35
-3.4: 0.91 0.27 0.01 0.01 0.02 0.06 0.44 0.47
-3.2: 1.03 0.32 0.01 0.01 0.02 0.06 0.51 0.53
-3.0: 0.94 0.30 0.01 0.01 0.02 0.05 0.49 0.46
-2.8: 0.93 0.31 0.01 0.01 0.01 0.05 0.47 0.46
-2.6: 0.88 0.30 0.01 0.02 0.01 0.04 0.43 0.44
-2.4: 0.78 0.27 0.00 0.02 0.01 0.03 0.38 0.40
-2.2: 0.65 0.23 0.00 0.01 0.01 0.01 0.33 0.32
-2.0: 0.78 0.29 0.00 0.01 0.01 0.01 0.39 0.39
-1.8: 1.00 0.38 0.00 0.01 0.01 0.01 0.51 0.49
-1.6: 1.30 0.50 0.00 0.00 0.02 0.01 0.65 0.64
-1.4: 1.42 0.56 0.00 0.00 0.02 0.01 0.71 0.71
-1.2: 1.58 0.63 0.00 0.00 0.03 0.01 0.79 0.79
-1.0: 1.57 0.64 0.00 0.00 0.03 0.01 0.78 0.79
-0.8: 1.38 0.57 0.00 0.00 0.03 0.01 0.68 0.70
-0.6: 1.27 0.52 0.00 0.00 0.04 0.01 0.64 0.63
-0.4: 1.07 0.45 0.00 0.00 0.03 0.01 0.54 0.53
-0.2: 1.20 0.53 0.00 0.00 0.03 0.00 0.63 0.58
0.0: 0.60 0.27 0.00 0.00 0.01 0.00 0.30 0.30
0.2: 0.03 0.01 0.00 0.00 0.00 0.00 0.01 0.01
0.8: 0.01 0.00 0.00 0.00 0.00 0.00 0.00 0.01
1.0: 0.10 0.04 0.00 0.00 0.00 0.00 0.00 0.10
1.2: 0.04 0.02 0.00 0.00 0.00 0.00 0.00 0.04
3.0: 0.07 0.03 0.00 0.00 0.00 0.00 0.04 0.03
3.2: 0.39 0.16 0.01 0.00 0.00 0.01 0.20 0.20
3.4: 0.61 0.20 0.06 0.00 0.01 0.03 0.30 0.31
3.6: 0.45 0.09 0.07 0.00 0.01 0.06 0.23 0.23
3.8: 0.45 0.08 0.05 0.00 0.01 0.09 0.22 0.22
4.0: 0.38 0.06 0.02 0.00 0.00 0.12 0.19 0.19
4.2: 0.54 0.08 0.01 0.00 0.00 0.20 0.27 0.27
4.4: 0.43 0.06 0.01 0.00 0.00 0.16 0.21 0.21
4.6: 0.63 0.09 0.00 0.00 0.00 0.23 0.31 0.31
4.8: 0.68 0.10 0.00 0.00 0.00 0.26 0.34 0.34
5.0: 0.52 0.08 0.00 0.00 0.00 0.20 0.26 0.26
5.2: 0.43 0.07 0.00 0.00 0.00 0.17 0.21 0.22
5.4: 0.23 0.04 0.00 0.00 0.00 0.09 0.11 0.12
5.6: 0.02 0.00 0.00 0.00 0.00 0.01 0.01 0.01
6.6: 0.02 0.00 0.00 0.01 0.00 0.00 0.01 0.01
6.8: 0.20 0.01 0.00 0.05 0.00 0.00 0.10 0.10
7.0: 0.12 0.01 0.00 0.03 0.00 0.00 0.06 0.06
7.2: 0.22 0.02 0.00 0.07 0.00 0.00 0.11 0.11
7.4: 0.36 0.03 0.00 0.10 0.00 0.01 0.18 0.18
7.6: 0.35 0.03 0.00 0.09 0.00 0.00 0.17 0.18
7.8: 0.12 0.01 0.00 0.03 0.00 0.00 0.06 0.06
8.0: 0.17 0.01 0.00 0.02 0.00 0.00 0.09 0.08
8.2: 0.28 0.02 0.00 0.04 0.00 0.00 0.14 0.14
8.4: 0.29 0.02 0.00 0.02 0.00 0.00 0.15 0.14
8.6: 0.43 0.02 0.00 0.02 0.00 0.01 0.22 0.21
8.8: 0.47 0.02 0.00 0.01 0.00 0.01 0.24 0.23
9.0: 0.61 0.03 0.00 0.01 0.00 0.01 0.31 0.31
9.2: 0.64 0.03 0.00 0.01 0.00 0.01 0.32 0.32
9.4: 0.67 0.03 0.00 0.01 0.00 0.01 0.33 0.33
9.6: 0.73 0.04 0.00 0.01 0.00 0.01 0.36 0.36
9.8: 0.83 0.04 0.00 0.02 0.00 0.01 0.42 0.41
10.0: 0.95 0.05 0.00 0.02 0.00 0.01 0.48 0.47
10.2: 0.90 0.05 0.00 0.02 0.00 0.01 0.45 0.45
10.4: 0.91 0.05 0.00 0.02 0.00 0.01 0.45 0.45
10.6: 0.85 0.04 0.00 0.02 0.00 0.01 0.43 0.43
10.8: 0.89 0.05 0.00 0.02 0.00 0.01 0.45 0.44
11.0: 0.86 0.04 0.00 0.02 0.00 0.01 0.43 0.43
11.2: 0.89 0.05 0.00 0.02 0.01 0.01 0.45 0.45
11.4: 0.82 0.04 0.00 0.02 0.00 0.01 0.41 0.41
11.6: 0.82 0.04 0.00 0.02 0.00 0.01 0.41 0.41

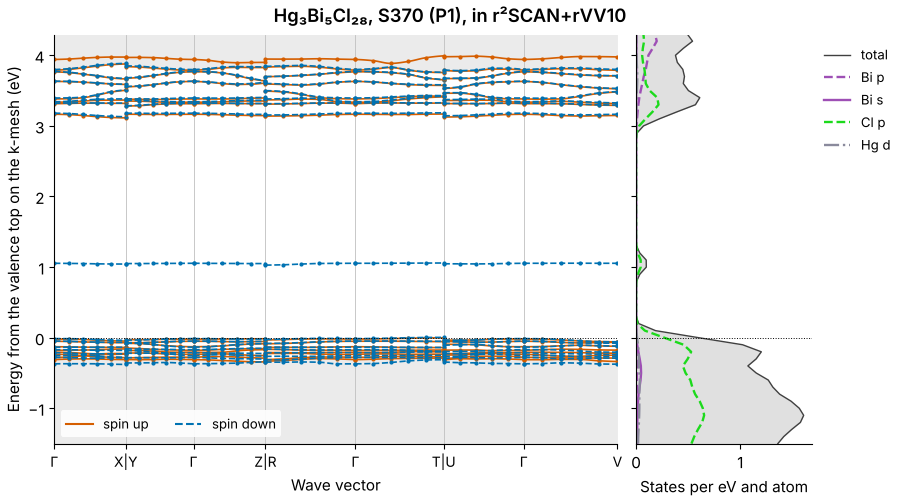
Bands and density of states of S370, in its cell of 36 atoms. The gap is 1.04 eV and indirect. The valence top lies at k = (0.33, 0.00, 0.33) in the calculated cell's axes with most weight on Cl p, and the conduction bottom at k = (0.33, -0.33, 0.33) in the calculated cell's axes with most on Cl p. Dots are calculated levels and lines join them in order of energy; only 16 bands round the valence top were kept for each spin, and any others lie in the grey areas.

S452, an ordered state, has 36 atoms in the cell that was calculated.
Relaxed:
P1; a 8.167, b 9.045, c 15.565, α 80.7, β 77.6, γ 63.9
Hg 0.719 0.041 0.384
Hg 0.238 0.553 0.346
Hg 0.199 0.093 0.378
Bi 0.373 0.431 0.098
Bi 0.824 0.042 0.669
Bi 0.768 0.521 0.810
Bi 0.311 0.044 0.682
Bi 0.271 0.501 0.828
Cl 0.924 0.727 0.085
Cl 0.435 0.545 0.500
Cl 0.040 0.804 0.160
Cl 0.224 0.332 0.000
Cl 0.514 0.704 0.414
Cl 0.153 0.362 0.229
Cl 0.610 0.902 0.574
Cl 0.522 0.932 0.800
Cl 0.748 0.384 0.018
Cl 0.795 0.190 0.466
Cl 0.596 0.269 0.840
Cl 0.891 0.302 0.647
Cl 0.453 0.640 0.707
Cl 0.343 0.660 0.930
Cl 0.379 0.963 0.059
Cl 0.959 0.675 0.436
Cl 0.639 0.145 0.092
Cl 0.528 0.434 0.257
Cl 0.116 0.959 0.291
Cl 0.486 0.746 0.128
Cl 0.139 0.910 0.572
Cl 0.012 0.936 0.796
Cl 0.605 0.941 0.294
Cl 0.280 0.233 0.464
Cl 0.082 0.267 0.833
Cl 0.404 0.294 0.655
Cl 0.964 0.635 0.692
Cl 0.850 0.659 0.918
Hg has 2 Cl at 2.30–2.35 Å; Bi has 3 to 6 Cl at 2.54–3.10 Å (uncounted ones from 3.09); Cl–Cl contacts of 2.00–2.03 Å.
By those neighbours, no two Hg share an anion; the Bi polyhedra share corners and edges with one another and form isolated groups and chains. All the bonds between cations and anions together form isolated groups and chains.
Volume 27.93 Å³/atom. Energy +8.6 meV/atom above DFT's lowest, where the learned potential had +6.7 above its own lowest of these.
On the final k-mesh, 3×3×2, the largest force is 0.033 eV/Å.
The gap is 1.15 eV, and the smallest direct one 1.17 eV.
The valence top lies at k = (0.333, 0.333, 0.000) in the calculated cell's axes in the up spin, and is 98% Cl p. Its inverse masses along x, y and z are 0.07, 0.11 and 0.02 per electron mass.
The conduction bottom lies at k = (0.000, 0.000, 0.000) in the calculated cell's axes in the down spin, and is 98% Cl p. Its inverse masses along x, y and z are 0.04, 0.03 and 0.00 per electron mass.
The net moment's size is 1.00 μB for the 36 atoms, with Cl 0.00 to 0.29 in the atoms' spheres.
The relaxation and the bands in r²SCAN+rVV10 took 11148 s on 16 CPU cores (AMD EPYC).

S486, an ordered state, has 36 atoms in the cell that was calculated.
Relaxed:
P1; a 10.144, b 10.552, c 10.830, α 80.2, β 66.4, γ 73.0
Hg 0.480 0.233 0.154
Hg 0.377 0.927 0.954
Hg 0.708 0.465 0.911
Bi 0.236 0.597 0.970
Bi 0.980 0.332 0.278
Bi 0.217 0.976 0.425
Bi 0.593 0.132 0.523
Bi 0.926 0.739 0.684
Cl 0.739 0.236 0.913
Cl 0.997 0.565 0.297
Cl 0.699 0.126 0.267
Cl 0.430 0.465 0.162
Cl 0.223 0.311 0.056
Cl 0.857 0.908 0.974
Cl 0.899 0.769 0.115
Cl 0.464 0.008 0.168
Cl 0.768 0.303 0.517
Cl 0.410 0.985 0.542
Cl 0.175 0.242 0.414
Cl 0.034 0.056 0.285
Cl 0.527 0.626 0.513
Cl 0.543 0.716 0.332
Cl 0.173 0.713 0.476
Cl 0.520 0.073 0.819
Cl 0.258 0.809 0.817
Cl 0.992 0.010 0.647
Cl 0.775 0.841 0.536
Cl 0.390 0.336 0.538
Cl 0.093 0.554 0.839
Cl 0.917 0.511 0.647
Cl 0.270 0.784 0.137
Cl 0.809 0.424 0.149
Cl 0.667 0.697 0.932
Cl 0.482 0.485 0.795
Cl 0.070 0.116 0.970
Cl 0.151 0.214 0.793
Hg has 2 or 3 Cl at 2.34–2.82 Å (uncounted ones from 2.86); Bi has 4 or 6 Cl at 2.48–3.05 Å (uncounted ones from 2.98); Cl–Cl contacts of 2.00–2.01 Å.
By those neighbours, no two Hg share an anion; the Bi polyhedra share corners and edges with one another and form sheets. All the bonds between cations and anions together form isolated groups and sheets.
Volume 28.17 Å³/atom. Energy +8.1 meV/atom above DFT's lowest, where the learned potential had +7.1 above its own lowest of these.
On the final k-mesh, 3×3×3, the largest force is 0.029 eV/Å.
The gap is 0.12 eV, and direct.
The valence top lies at k = (0.000, 0.333, 0.333) in the calculated cell's axes in the down spin, and is 96% Cl p. Its inverse masses along x, y and z are 0.07, 0.05 and 0.06 per electron mass.
The conduction bottom lies at k = (0.000, 0.333, 0.333) in the calculated cell's axes in the down spin, and is 68% Cl p and 26% Bi s. Its inverse masses along x, y and z are 0.50, 0.16 and 0.07 per electron mass.
The net moment's size is 1.00 μB for the 36 atoms, with Cl 0.00 to 0.09 and Bi 0.00 to 0.13 in the atoms' spheres.
The relaxation and the bands in r²SCAN+rVV10 took 17846 s on 16 CPU cores (AMD EPYC).

S489, an ordered state, has 36 atoms in the cell that was calculated.
Relaxed:
P1; a 10.206, b 10.634, c 10.677, α 79.5, β 74.9, γ 66.1
Hg 0.517 0.790 0.778
Hg 0.585 0.041 0.102
Hg 0.316 0.049 0.538
Bi 0.780 0.058 0.408
Bi 0.986 0.736 0.672
Bi 0.798 0.526 0.026
Bi 0.323 0.466 0.936
Bi 0.045 0.310 0.304
Cl 0.293 0.059 0.761
Cl 0.962 0.708 0.452
Cl 0.261 0.725 0.891
Cl 0.536 0.773 0.557
Cl 0.731 0.943 0.690
Cl 0.167 0.990 0.086
Cl 0.093 0.870 0.230
Cl 0.558 0.791 0.990
Cl 0.236 0.471 0.685
Cl 0.553 0.426 0.013
Cl 0.826 0.538 0.773
Cl 0.932 0.692 0.979
Cl 0.393 0.572 0.415
Cl 0.452 0.670 0.245
Cl 0.818 0.536 0.289
Cl 0.449 0.160 0.948
Cl 0.807 0.207 0.194
Cl 0.061 0.338 0.003
Cl 0.216 0.451 0.207
Cl 0.503 0.431 0.701
Cl 0.835 0.231 0.504
Cl 0.091 0.341 0.513
Cl 0.714 0.895 0.253
Cl 0.109 0.903 0.571
Cl 0.308 0.052 0.314
Cl 0.511 0.198 0.457
Cl 0.900 0.003 0.915
Cl 0.886 0.190 0.830
Hg has 2 Cl at 2.30–2.41 Å; Bi has 4 to 6 Cl at 2.50–3.02 Å (uncounted ones from 3.03); Cl–Cl contacts of 2.00–2.01 Å.
By those neighbours, no two Hg share an anion; the Bi polyhedra share corners with one another and form isolated groups. All the bonds between cations and anions together form isolated groups and chains.
Volume 28.29 Å³/atom. Energy +10.5 meV/atom above DFT's lowest, where the learned potential had +7.2 above its own lowest of these.
On the final k-mesh, 3×3×3, the largest force is 0.039 eV/Å.
The gap is 0.90 eV, and direct to within 0.005 eV.
The valence top lies at k = (0.333, 0.333, 0.333) in the calculated cell's axes in the down spin, and is 97% Cl p. Its inverse masses along x, y and z are 0.03, 0.10 and 0.04 per electron mass.
The conduction bottom lies at k = (0.333, -0.333, 0.333) in the calculated cell's axes in the down spin, and is 94% Cl p. Its inverse masses along x, y and z are 0.10, 0.04 and 0.02 per electron mass.
The net moment's size is 1.00 μB for the 36 atoms, with Cl 0.00 to 0.28 in the atoms' spheres.
The relaxation and the bands in r²SCAN+rVV10 took 19646 s on 16 CPU cores (Intel(R) Xeon(R) Processor @ 2.80GHz).

S60, an ordered state, has 36 atoms in the cell that was calculated.
Its relaxation, from the learned potential's structure, with the volume in Å³/atom, the pressure in GPa, the largest force in eV/Å and the energy in meV/atom above the last step's:
28.359 +0.85 0.576 +7.51
27.795 +1.12 0.577 +7.30
27.887 +0.30 0.148 +2.21
27.925 +0.04 0.083 +1.63
27.878 0.00 0.045 +1.19
27.746 +0.13 0.045 +1.05
27.752 +0.08 0.039 +0.92
27.752 +0.08 0.124 +0.14
28.311 -0.14 0.121 +0.55
27.736 +0.08 0.018 0.00
Relaxed:
P1; a 8.068, b 9.860, c 14.307, α 74.6, β 88.8, γ 66.1
Hg 0.988 0.826 0.375
Hg 0.490 0.808 0.376
Hg 0.981 0.531 0.131
Bi 0.756 0.621 0.765
Bi 0.761 0.136 0.729
Bi 0.449 0.471 0.280
Bi 0.262 0.619 0.764
Bi 0.264 0.133 0.741
Cl 0.407 0.330 0.848
Cl 0.300 0.826 0.246
Cl 0.874 0.919 0.649
Cl 0.146 0.514 0.352
Cl 0.979 0.830 0.092
Cl 0.699 0.799 0.490
Cl 0.707 0.268 0.090
Cl 0.076 0.952 0.846
Cl 0.204 0.787 0.497
Cl 0.062 0.534 0.661
Cl 0.454 0.046 0.064
Cl 0.004 0.612 0.896
Cl 0.562 0.181 0.353
Cl 0.985 0.241 0.606
Cl 0.899 0.328 0.844
Cl 0.972 0.214 0.107
Cl 0.378 0.905 0.667
Cl 0.292 0.408 0.117
Cl 0.291 0.994 0.990
Cl 0.932 0.168 0.353
Cl 0.613 0.477 0.427
Cl 0.619 0.958 0.843
Cl 0.782 0.886 0.238
Cl 0.556 0.534 0.659
Cl 0.671 0.620 0.142
Cl 0.510 0.622 0.895
Cl 0.188 0.159 0.351
Cl 0.443 0.243 0.607
Hg has 2 Cl at 2.31–2.38 Å; Bi has 4 or 5 Cl at 2.53–2.99 Å; Cl–Cl contacts of 1.99–2.03 Å.
By those neighbours, no two Hg share an anion; the Bi polyhedra share edges with one another and form isolated groups and chains. All the bonds between cations and anions together form isolated groups and chains.

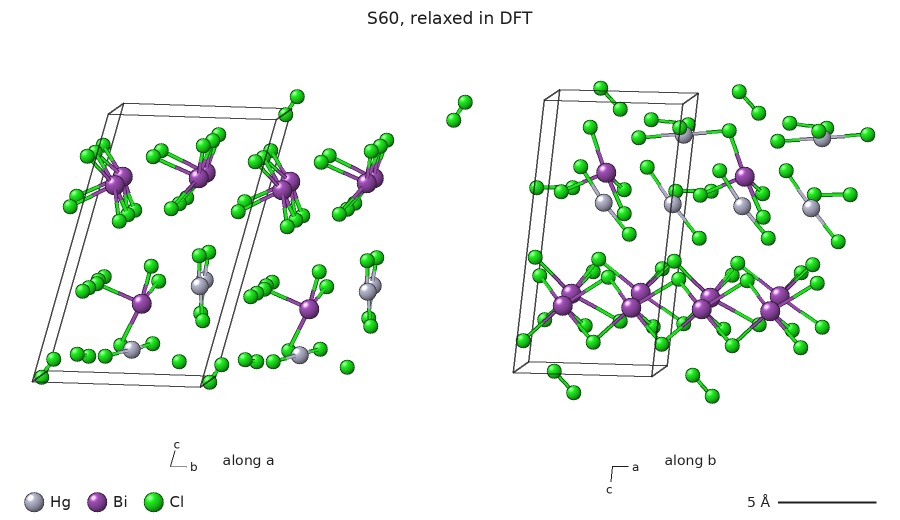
S60, relaxed in DFT, seen along a (left) and along b (right), with its conventional cell outlined.

Volume 27.74 Å³/atom. Energy +4.0 meV/atom above DFT's lowest, where the learned potential had +2.0 above its own lowest of these.
On the final k-mesh, 3×3×2, the largest force is 0.017 eV/Å.
The gap is 1.25 eV, and direct to within 0.005 eV.
The valence top lies at k = (0.000, 0.000, 0.000) in the calculated cell's axes in the down spin, and is 92% Cl p and 6% Hg d. Its inverse masses along x, y and z are 0.09, 0.35 and 0.03 per electron mass.
The conduction bottom lies at k = (0.333, 0.333, 0.500) in the calculated cell's axes in the down spin, and is 93% Cl p. Its inverse masses along x, y and z are 0.01, 0.04 and 0.03 per electron mass.
The net moment's size is 1.00 μB for the 36 atoms, with Cl 0.00 to 0.33 in the atoms' spheres.
The relaxation and the bands in r²SCAN+rVV10 took 16184 s on 16 CPU cores (AMD EPYC).
The density of states per eV and atom, smeared by 0.1 eV, against the energy in eV from the valence top. An orbital's share counts only what lies in the atoms' spheres. Energies with no states are left out. Columns: total, Cl p, Hg s, Hg p, Hg d, Bi p, up, down.
-6.6: 0.13 0.01 0.00 0.00 0.07 0.00 0.07 0.06
-6.4: 0.43 0.05 0.00 0.00 0.25 0.00 0.23 0.20
-6.2: 0.26 0.03 0.00 0.00 0.15 0.00 0.12 0.14
-6.0: 0.03 0.00 0.00 0.00 0.02 0.00 0.02 0.02
-5.8: 0.45 0.02 0.00 0.00 0.34 0.00 0.23 0.22
-5.6: 1.01 0.08 0.00 0.00 0.69 0.00 0.51 0.50
-5.4: 0.84 0.13 0.00 0.00 0.44 0.00 0.41 0.43
-5.2: 1.16 0.12 0.00 0.00 0.76 0.00 0.58 0.58
-5.0: 0.65 0.04 0.00 0.00 0.49 0.00 0.32 0.33
-4.8: 0.02 0.00 0.00 0.00 0.02 0.00 0.01 0.01
-4.2: 0.17 0.04 0.00 0.00 0.00 0.01 0.09 0.08
-4.0: 0.61 0.15 0.02 0.00 0.03 0.04 0.32 0.29
-3.8: 0.87 0.23 0.03 0.00 0.04 0.05 0.44 0.42
-3.6: 0.87 0.25 0.02 0.00 0.02 0.05 0.43 0.44
-3.4: 0.85 0.25 0.01 0.01 0.02 0.05 0.44 0.41
-3.2: 1.00 0.30 0.02 0.01 0.03 0.06 0.51 0.50
-3.0: 1.06 0.34 0.01 0.01 0.02 0.06 0.54 0.52
-2.8: 0.86 0.28 0.01 0.01 0.02 0.05 0.43 0.43
-2.6: 0.58 0.19 0.00 0.01 0.01 0.03 0.27 0.31
-2.4: 0.55 0.19 0.00 0.02 0.01 0.02 0.27 0.28
-2.2: 0.63 0.22 0.00 0.01 0.01 0.01 0.32 0.32
-2.0: 0.79 0.29 0.00 0.01 0.01 0.01 0.41 0.39
-1.8: 1.08 0.41 0.00 0.01 0.02 0.01 0.54 0.54
-1.6: 1.28 0.49 0.00 0.01 0.02 0.01 0.63 0.65
-1.4: 1.34 0.52 0.00 0.00 0.02 0.01 0.67 0.67
-1.2: 1.45 0.58 0.00 0.00 0.03 0.01 0.74 0.71
-1.0: 1.76 0.72 0.00 0.00 0.03 0.01 0.90 0.86
-0.8: 1.69 0.70 0.00 0.00 0.03 0.01 0.85 0.84
-0.6: 1.59 0.67 0.00 0.00 0.03 0.01 0.77 0.82
-0.4: 1.21 0.52 0.00 0.00 0.03 0.01 0.60 0.61
-0.2: 0.85 0.37 0.00 0.00 0.03 0.00 0.45 0.40
0.0: 0.41 0.18 0.00 0.00 0.01 0.00 0.21 0.20
0.2: 0.02 0.01 0.00 0.00 0.00 0.00 0.01 0.01
1.2: 0.10 0.04 0.00 0.00 0.00 0.00 0.00 0.10
1.4: 0.04 0.02 0.00 0.00 0.00 0.00 0.00 0.04
2.6: 0.01 0.01 0.00 0.00 0.00 0.00 0.01 0.01
2.8: 0.31 0.12 0.01 0.00 0.00 0.00 0.15 0.15
3.0: 0.19 0.07 0.00 0.00 0.00 0.01 0.09 0.09
3.2: 0.23 0.07 0.01 0.00 0.00 0.02 0.11 0.11
3.4: 0.20 0.07 0.00 0.00 0.00 0.02 0.10 0.10
3.6: 0.23 0.05 0.01 0.00 0.00 0.06 0.12 0.11
3.8: 0.37 0.07 0.05 0.00 0.01 0.06 0.19 0.18
4.0: 0.55 0.10 0.07 0.00 0.01 0.11 0.28 0.28
4.2: 0.59 0.09 0.04 0.00 0.01 0.18 0.29 0.30
4.4: 0.82 0.12 0.02 0.00 0.00 0.30 0.41 0.41
4.6: 0.57 0.09 0.01 0.00 0.00 0.23 0.29 0.29
4.8: 0.82 0.13 0.01 0.00 0.00 0.32 0.41 0.41
5.0: 0.69 0.11 0.01 0.00 0.00 0.26 0.34 0.34
5.2: 0.24 0.04 0.00 0.00 0.00 0.10 0.12 0.12
5.4: 0.02 0.00 0.00 0.00 0.00 0.01 0.01 0.01
6.6: 0.06 0.00 0.00 0.02 0.00 0.00 0.03 0.03
6.8: 0.23 0.02 0.00 0.06 0.00 0.00 0.12 0.11
7.0: 0.13 0.01 0.00 0.03 0.00 0.00 0.06 0.06
7.2: 0.29 0.02 0.00 0.08 0.00 0.00 0.15 0.14
7.4: 0.39 0.03 0.00 0.10 0.00 0.00 0.19 0.20
7.6: 0.27 0.02 0.00 0.07 0.00 0.00 0.13 0.14
7.8: 0.07 0.01 0.00 0.02 0.00 0.00 0.04 0.03
8.0: 0.21 0.02 0.00 0.05 0.00 0.00 0.10 0.11
8.2: 0.13 0.01 0.00 0.01 0.00 0.00 0.07 0.07
8.4: 0.32 0.01 0.00 0.01 0.00 0.00 0.16 0.16
8.6: 0.41 0.02 0.00 0.01 0.00 0.00 0.21 0.21
8.8: 0.46 0.02 0.00 0.01 0.00 0.01 0.23 0.23
9.0: 0.53 0.02 0.00 0.01 0.00 0.01 0.26 0.26
9.2: 0.54 0.02 0.00 0.01 0.00 0.01 0.27 0.27

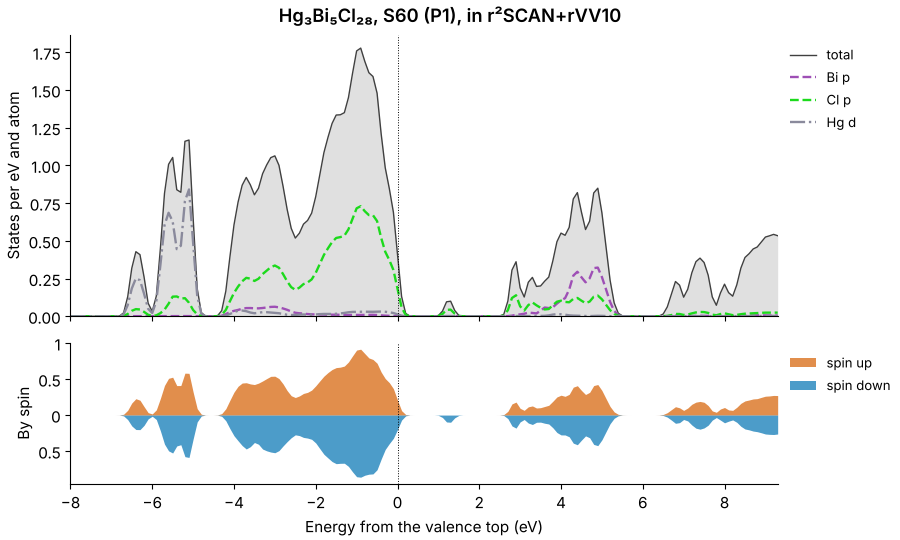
Density of states of S60, smeared by 0.1 eV. The gap on the k-mesh is 1.25 eV. The valence top has most weight on Cl p, and the conduction bottom on Cl p. No bands along a path were calculated for this cell of 36 atoms.

S61, an ordered state, has 36 atoms in the cell that was calculated.
Relaxed:
P1; a 8.096, b 8.935, c 16.051, α 75.0, β 79.3, γ 64.8
Hg 0.719 0.069 0.369
Hg 0.208 0.596 0.359
Hg 0.204 0.110 0.376
Bi 0.247 0.549 0.113
Bi 0.746 0.003 0.654
Bi 0.832 0.441 0.795
Bi 0.249 0.982 0.690
Bi 0.278 0.476 0.862
Cl 0.949 0.743 0.038
Cl 0.473 0.543 0.505
Cl 0.046 0.867 0.144
Cl 0.263 0.312 0.035
Cl 0.527 0.720 0.410
Cl 0.052 0.442 0.240
Cl 0.603 0.883 0.572
Cl 0.585 0.880 0.789
Cl 0.837 0.303 0.140
Cl 0.803 0.188 0.459
Cl 0.599 0.230 0.863
Cl 0.924 0.259 0.655
Cl 0.449 0.615 0.720
Cl 0.395 0.635 0.933
Cl 0.510 0.913 0.003
Cl 0.955 0.704 0.451
Cl 0.664 0.270 0.080
Cl 0.468 0.483 0.267
Cl 0.127 0.985 0.288
Cl 0.517 0.745 0.114
Cl 0.155 0.899 0.571
Cl 0.027 0.877 0.801
Cl 0.596 0.992 0.277
Cl 0.286 0.242 0.459
Cl 0.143 0.198 0.838
Cl 0.441 0.261 0.647
Cl 0.009 0.599 0.692
Cl 0.877 0.542 0.923
Hg has 2 Cl at 2.29–2.33 Å; Bi has 3 to 5 Cl at 2.54–3.06 Å (uncounted ones from 3.08); Cl–Cl contacts of 2.00–2.03 Å.
By those neighbours, no two Hg share an anion; the Bi polyhedra share corners and edges with one another and form chains. All the bonds between cations and anions together form isolated groups and chains.
Volume 28.08 Å³/atom. Energy +4.8 meV/atom above DFT's lowest, where the learned potential had +2.1 above its own lowest of these.
On the final k-mesh, 3×3×2, the largest force is 0.026 eV/Å.
The gap is 1.10 eV, and the smallest direct one 1.14 eV.
The valence top lies at k = (0.333, 0.333, 0.000) in the calculated cell's axes in the up spin, and is 93% Cl p and 3% Hg d. Its inverse masses along x, y and z are 0.10, 0.46 and 0.14 per electron mass.
The conduction bottom lies at k = (0.333, 0.333, 0.500) in the calculated cell's axes in the down spin, and is 92% Cl p. Its inverse masses along x, y and z are 0.03, 0.05 and 0.05 per electron mass.
The net moment's size is 1.00 μB for the 36 atoms, with Cl 0.00 to 0.28 in the atoms' spheres.
The relaxation and the bands in r²SCAN+rVV10 took 5469 s on 16 CPU cores (AMD EPYC).

S64, an ordered state of polymorph S94, has 36 atoms in the cell that was calculated.
Its relaxation, from the learned potential's structure, with the volume in Å³/atom, the pressure in GPa, the largest force in eV/Å and the energy in meV/atom above the last step's:
28.342 +0.85 0.605 +7.55
27.779 +1.11 0.612 +7.06
27.717 +0.58 0.310 +2.41
27.727 +0.06 0.136 +0.78
27.654 +0.01 0.102 +0.27
27.537 +0.07 0.241 +0.42
27.547 +0.10 0.070 +0.11
27.535 +0.09 0.046 +0.04
27.556 +0.06 0.025 0.00
Relaxed:
P1; a 8.076, b 9.638, c 14.477, α 74.3, β 85.5, γ 66.2
Hg 0.253 0.134 0.602
Hg 0.254 0.577 0.748
Hg 0.762 0.146 0.593
Bi 0.839 0.484 0.265
Bi 0.821 0.411 0.764
Bi 0.323 0.972 0.284
Bi 0.341 0.481 0.265
Bi 0.826 0.959 0.296
Cl 0.476 0.599 0.641
Cl 0.198 0.204 0.366
Cl 0.135 0.942 0.641
Cl 0.251 0.127 0.033
Cl 0.018 0.580 0.370
Cl 0.689 0.203 0.772
Cl 0.525 0.814 0.821
Cl 0.194 0.777 0.184
Cl 0.129 0.865 0.416
Cl 0.374 0.323 0.554
Cl 0.727 0.395 0.933
Cl 0.592 0.498 0.138
Cl 0.979 0.153 0.187
Cl 0.316 0.778 0.893
Cl 0.957 0.653 0.603
Cl 0.711 0.189 0.380
Cl 0.700 0.911 0.632
Cl 0.524 0.156 0.190
Cl 0.516 0.575 0.370
Cl 0.140 0.201 0.787
Cl 0.900 0.014 0.995
Cl 0.699 0.783 0.184
Cl 0.588 0.868 0.418
Cl 0.866 0.356 0.547
Cl 0.043 0.549 0.860
Cl 0.097 0.479 0.139
Cl 0.457 0.144 0.951
Cl 0.940 0.823 0.952
Hg has 2 or 4 Cl at 2.31–2.87 Å (uncounted ones from 2.91); Bi has 3 to 6 Cl at 2.49–3.11 Å (uncounted ones from 3.03); Cl–Cl contacts of 2.00–2.01 Å.
By those neighbours, the Hg polyhedra share corners with one another and form isolated groups; the Bi polyhedra share corners and edges with one another and form isolated groups and chains. All the bonds between cations and anions together form isolated groups and chains.

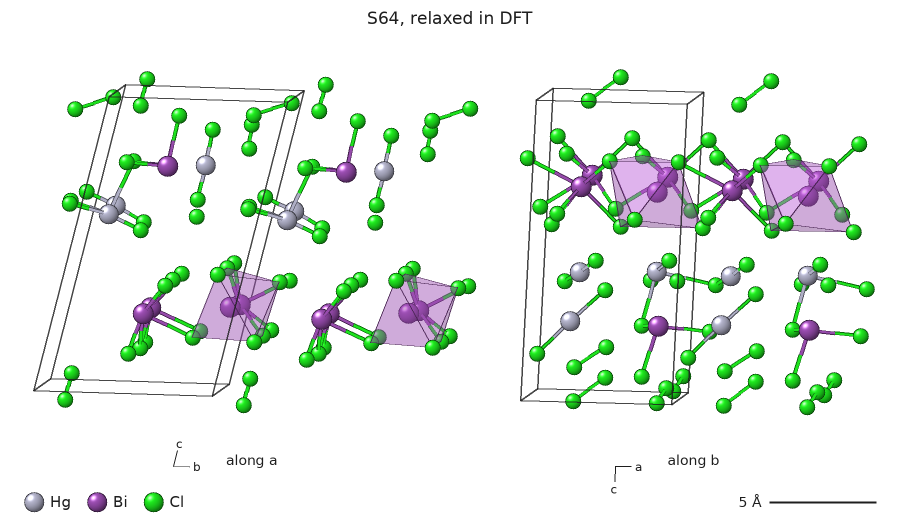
S64, relaxed in DFT, seen along a (left) and along b (right), with its conventional cell outlined. Polyhedra are drawn round Bi where four to nine neighbours enclose it.

Volume 27.56 Å³/atom. Energy +2.8 meV/atom above DFT's lowest, where the learned potential had +2.1 above its own lowest of these.
On the final k-mesh, 3×3×2, the largest force is 0.025 eV/Å.
The gap is 0.69 eV, and the smallest direct one 0.70 eV.
The valence top lies at k = (0.333, 0.000, 0.500) in the calculated cell's axes in the down spin, and is 98% Cl p. Its inverse masses along x, y and z are 0.37, 0.02 and 0.03 per electron mass.
The conduction bottom lies at k = (0.000, 0.333, 0.500) in the calculated cell's axes in the down spin, and is 90% Cl p and 4% Hg d. Its inverse masses along x, y and z are 0.12, 0.38 and 0.01 per electron mass.
The net moment's size is 1.00 μB for the 36 atoms, with Cl 0.00 to 0.31 in the atoms' spheres.
The relaxation and the bands in r²SCAN+rVV10 took 12812 s on 16 CPU cores (Intel(R) Xeon(R) Processor).
The density of states per eV and atom, smeared by 0.1 eV, against the energy in eV from the valence top. An orbital's share counts only what lies in the atoms' spheres. Energies with no states are left out. Columns: total, Cl p, Hg s, Hg p, Hg d, Bi p, up, down.
-7.0: 0.04 0.00 0.00 0.00 0.03 0.00 0.02 0.02
-6.8: 0.41 0.04 0.01 0.00 0.24 0.00 0.21 0.20
-6.6: 0.15 0.02 0.00 0.00 0.09 0.00 0.08 0.07
-6.4: 0.22 0.02 0.00 0.00 0.13 0.00 0.11 0.11
-6.2: 0.29 0.01 0.00 0.00 0.22 0.00 0.14 0.15
-6.0: 0.69 0.02 0.00 0.00 0.55 0.00 0.35 0.34
-5.8: 0.52 0.02 0.00 0.00 0.41 0.00 0.27 0.25
-5.6: 0.98 0.06 0.00 0.00 0.74 0.00 0.49 0.50
-5.4: 1.19 0.13 0.00 0.00 0.76 0.00 0.59 0.60
-5.2: 0.43 0.12 0.00 0.00 0.11 0.00 0.21 0.22
-5.0: 0.07 0.03 0.00 0.00 0.00 0.00 0.04 0.04
-4.8: 0.01 0.00 0.00 0.00 0.00 0.00 0.01 0.01
-4.6: 0.18 0.05 0.00 0.00 0.00 0.02 0.09 0.09
-4.4: 0.41 0.10 0.01 0.00 0.01 0.03 0.22 0.19
-4.2: 0.69 0.18 0.02 0.00 0.03 0.05 0.36 0.33
-4.0: 0.75 0.19 0.03 0.00 0.03 0.05 0.38 0.37
-3.8: 0.82 0.23 0.02 0.00 0.02 0.05 0.41 0.41
-3.6: 0.82 0.25 0.01 0.00 0.02 0.04 0.42 0.40
-3.4: 0.89 0.28 0.01 0.01 0.02 0.04 0.45 0.43
-3.2: 1.05 0.34 0.01 0.01 0.02 0.05 0.52 0.53
-3.0: 0.87 0.30 0.01 0.01 0.01 0.04 0.42 0.46
-2.8: 0.85 0.29 0.01 0.02 0.02 0.03 0.43 0.43
-2.6: 0.76 0.27 0.01 0.02 0.02 0.02 0.39 0.38
-2.4: 0.64 0.23 0.00 0.01 0.01 0.01 0.32 0.33
-2.2: 1.00 0.38 0.00 0.01 0.01 0.01 0.51 0.49
-2.0: 1.12 0.43 0.00 0.01 0.01 0.01 0.55 0.57
-1.8: 1.26 0.50 0.00 0.01 0.01 0.01 0.64 0.62
-1.6: 1.43 0.57 0.00 0.00 0.02 0.01 0.72 0.71
-1.4: 1.60 0.65 0.00 0.00 0.03 0.01 0.81 0.79
-1.2: 1.47 0.60 0.00 0.00 0.03 0.01 0.73 0.73
-1.0: 1.47 0.61 0.00 0.00 0.03 0.01 0.74 0.72
-0.8: 1.07 0.45 0.00 0.00 0.03 0.00 0.54 0.53
-0.6: 0.90 0.38 0.00 0.00 0.03 0.01 0.45 0.45
-0.4: 0.66 0.29 0.00 0.00 0.02 0.00 0.33 0.33
-0.2: 0.53 0.24 0.00 0.00 0.00 0.00 0.27 0.26
0.0: 0.25 0.12 0.00 0.00 0.00 0.00 0.13 0.13
0.2: 0.02 0.01 0.00 0.00 0.00 0.00 0.01 0.01
0.6: 0.05 0.02 0.00 0.00 0.00 0.00 0.00 0.05
0.8: 0.08 0.04 0.00 0.00 0.00 0.00 0.00 0.08
1.0: 0.01 0.00 0.00 0.00 0.00 0.00 0.00 0.01
2.4: 0.01 0.00 0.00 0.00 0.00 0.00 0.01 0.01
2.6: 0.02 0.00 0.00 0.00 0.00 0.01 0.01 0.01
2.8: 0.10 0.02 0.00 0.00 0.00 0.02 0.05 0.04
3.0: 0.41 0.14 0.01 0.00 0.00 0.04 0.20 0.20
3.2: 0.48 0.15 0.02 0.00 0.00 0.06 0.24 0.24
3.4: 0.52 0.13 0.04 0.00 0.01 0.07 0.26 0.25
3.6: 0.50 0.10 0.06 0.00 0.01 0.10 0.25 0.25
3.8: 0.73 0.12 0.06 0.00 0.01 0.19 0.36 0.37
4.0: 0.57 0.09 0.02 0.00 0.00 0.20 0.28 0.29
4.2: 0.68 0.10 0.00 0.00 0.00 0.27 0.34 0.34
4.4: 0.71 0.11 0.00 0.00 0.00 0.29 0.35 0.35
4.6: 0.62 0.10 0.00 0.00 0.00 0.24 0.31 0.31
4.8: 0.37 0.06 0.00 0.00 0.00 0.14 0.19 0.18
5.0: 0.13 0.02 0.00 0.00 0.00 0.05 0.06 0.07
6.2: 0.05 0.00 0.00 0.01 0.00 0.00 0.03 0.02
6.4: 0.27 0.02 0.00 0.08 0.00 0.00 0.14 0.13
6.6: 0.26 0.02 0.00 0.07 0.00 0.00 0.13 0.13
6.8: 0.13 0.01 0.00 0.04 0.00 0.00 0.06 0.07
7.0: 0.31 0.02 0.00 0.08 0.00 0.00 0.15 0.16
7.2: 0.11 0.01 0.00 0.03 0.00 0.00 0.05 0.06
7.4: 0.19 0.02 0.00 0.04 0.00 0.00 0.10 0.09
7.6: 0.18 0.01 0.00 0.04 0.00 0.00 0.09 0.09
7.8: 0.27 0.02 0.00 0.04 0.00 0.00 0.13 0.14
8.0: 0.28 0.01 0.00 0.01 0.00 0.00 0.14 0.14
8.2: 0.22 0.01 0.00 0.00 0.00 0.00 0.11 0.11
8.4: 0.32 0.01 0.00 0.01 0.00 0.00 0.16 0.16
8.6: 0.45 0.02 0.00 0.01 0.00 0.00 0.23 0.22
8.8: 0.55 0.02 0.00 0.01 0.00 0.01 0.28 0.27
9.0: 0.63 0.03 0.00 0.02 0.00 0.01 0.32 0.31

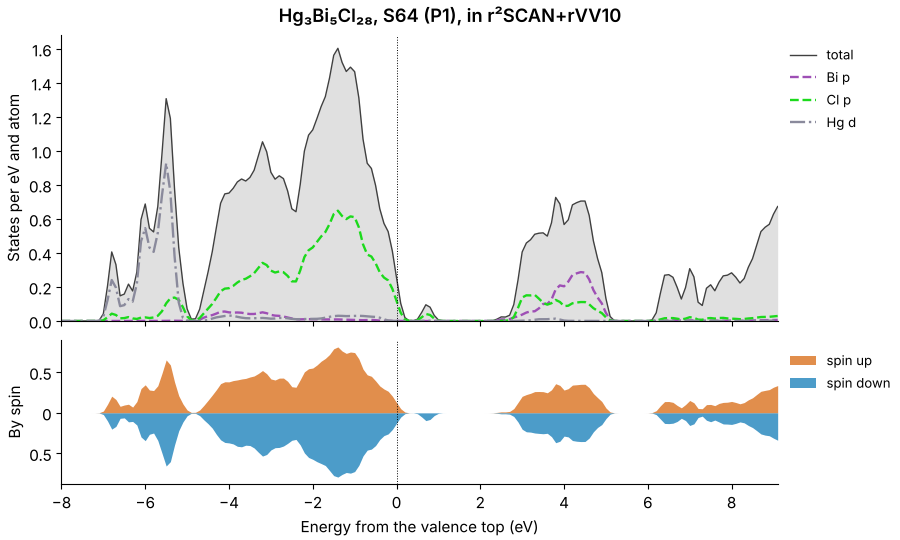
Density of states of S64, smeared by 0.1 eV. The gap on the k-mesh is 0.69 eV. The valence top has most weight on Cl p, and the conduction bottom on Cl p. No bands along a path were calculated for this cell of 36 atoms.

S707, an ordered state, has 36 atoms in the cell that was calculated.
Relaxed:
P1; a 10.244, b 10.472, c 10.708, α 80.7, β 66.6, γ 72.9
Hg 0.490 0.231 0.160
Hg 0.392 0.923 0.943
Hg 0.720 0.467 0.919
Bi 0.248 0.594 0.983
Bi 0.990 0.345 0.293
Bi 0.233 0.977 0.426
Bi 0.609 0.124 0.532
Bi 0.953 0.733 0.692
Cl 0.754 0.235 0.924
Cl 0.018 0.583 0.295
Cl 0.715 0.122 0.275
Cl 0.444 0.463 0.175
Cl 0.228 0.315 0.069
Cl 0.872 0.909 0.975
Cl 0.919 0.773 0.119
Cl 0.481 0.005 0.166
Cl 0.771 0.274 0.546
Cl 0.436 0.973 0.548
Cl 0.202 0.233 0.428
Cl 0.053 0.054 0.293
Cl 0.563 0.613 0.503
Cl 0.565 0.713 0.327
Cl 0.194 0.703 0.483
Cl 0.527 0.082 0.823
Cl 0.273 0.804 0.818
Cl 0.016 0.003 0.654
Cl 0.794 0.855 0.542
Cl 0.411 0.332 0.551
Cl 0.107 0.550 0.843
Cl 0.926 0.513 0.645
Cl 0.295 0.780 0.134
Cl 0.826 0.427 0.157
Cl 0.683 0.700 0.933
Cl 0.493 0.480 0.810
Cl 0.087 0.112 0.979
Cl 0.156 0.208 0.798
Hg has 2 or 3 Cl at 2.34–2.75 Å; Bi has 5 or 6 Cl at 2.48–3.01 Å; Cl–Cl contacts of 1.99–2.03 Å.
By those neighbours, no two Hg share an anion; the Bi polyhedra share corners and edges with one another and form sheets. All the bonds between cations and anions together form isolated groups and sheets.
Volume 27.97 Å³/atom. Energy +9.1 meV/atom above DFT's lowest, where the learned potential had +8.9 above its own lowest of these.
On the final k-mesh, 3×3×3, the largest force is 0.029 eV/Å.
The gap is 0.10 eV, and the smallest direct one 0.14 eV.
The valence top lies at k = (0.333, 0.000, 0.000) in the calculated cell's axes in the up spin, and is 76% Cl p and 18% Bi s. Its inverse masses along x, y and z are 0.26, 0.30 and 0.11 per electron mass.
The conduction bottom lies at k = (0.000, -0.333, 0.333) in the calculated cell's axes in the down spin, and is 69% Cl p, 25% Bi s and 3% Bi p. Its inverse masses along x, y and z are 0.51, 0.22 and 0.09 per electron mass.
The net moment's size is 1.00 μB for the 36 atoms, with Cl 0.00 to 0.08 and Bi 0.00 to 0.11 in the atoms' spheres.
The relaxation and the bands in r²SCAN+rVV10 took 22061 s on 16 CPU cores (Intel(R) Xeon(R) Processor @ 2.80GHz).

S72, an ordered state, has 36 atoms in the cell that was calculated.
Relaxed:
P1; a 8.115, b 9.857, c 14.703, α 70.8, β 82.2, γ 65.7
Hg 0.941 0.980 0.373
Hg 0.438 0.973 0.375
Hg 0.493 0.830 0.108
Bi 0.616 0.784 0.763
Bi 0.623 0.305 0.733
Bi 0.543 0.426 0.292
Bi 0.110 0.791 0.772
Bi 0.127 0.297 0.743
Cl 0.988 0.996 0.858
Cl 0.721 0.110 0.249
Cl 0.500 0.596 0.650
Cl 0.754 0.256 0.433
Cl 0.166 0.473 0.066
Cl 0.160 0.853 0.492
Cl 0.706 0.935 0.074
Cl 0.333 0.379 0.845
Cl 0.640 0.899 0.496
Cl 0.284 0.968 0.664
Cl 0.964 0.131 0.080
Cl 0.411 0.677 0.894
Cl 0.445 0.638 0.368
Cl 0.376 0.312 0.610
Cl 0.493 0.011 0.838
Cl 0.290 0.710 0.141
Cl 0.992 0.595 0.671
Cl 0.787 0.480 0.172
Cl 0.170 0.155 0.993
Cl 0.902 0.563 0.428
Cl 0.284 0.335 0.350
Cl 0.786 0.375 0.845
Cl 0.251 0.052 0.245
Cl 0.818 0.974 0.662
Cl 0.427 0.341 0.093
Cl 0.871 0.669 0.896
Cl 0.873 0.716 0.296
Cl 0.923 0.310 0.612
Hg has 2 Cl at 2.28–2.37 Å; Bi has 4 or 5 Cl at 2.48–2.90 Å; Cl–Cl contacts of 1.99–2.00 Å.
By those neighbours, no two Hg share an anion; the Bi polyhedra share edges with one another and form isolated groups and chains. All the bonds between cations and anions together form isolated groups and chains.
Volume 28.12 Å³/atom. Energy +4.7 meV/atom above DFT's lowest, where the learned potential had +2.2 above its own lowest of these.
On the final k-mesh, 3×3×2, the largest force is 0.036 eV/Å.
The gap is 0.39 eV, and the smallest direct one 0.49 eV.
The valence top lies at k = (0.333, 0.333, 0.000) in the calculated cell's axes in the up spin, and is 79% Cl p and 16% Bi s. Its inverse masses along x, y and z are 0.04, 0.22 and 0.00 per electron mass.
The conduction bottom lies at k = (0.000, 0.333, 0.500) in the calculated cell's axes in the down spin, and is 69% Cl p and 25% Bi s. Its inverse masses along x, y and z are 0.24, 0.05 and 0.03 per electron mass.
The net moment's size is 1.00 μB for the 36 atoms, with Cl 0.00 to 0.15 and Bi 0.00 to 0.14 in the atoms' spheres.
The relaxation and the bands in r²SCAN+rVV10 took 9034 s on 16 CPU cores (AMD EPYC).

S81, an ordered state, has 36 atoms in the cell that was calculated.
Its relaxation, from the learned potential's structure, with the volume in Å³/atom, the pressure in GPa, the largest force in eV/Å and the energy in meV/atom above the last step's:
28.365 +0.86 0.577 +8.51
27.801 +1.12 0.587 +7.99
27.700 +0.27 0.158 +3.37
27.655 +0.09 0.082 +2.82
27.567 +0.11 0.060 +2.55
27.531 +0.07 0.082 +2.34
27.512 +0.07 0.051 +2.19
27.442 +0.22 0.088 +1.99
27.519 +0.08 0.045 +1.81
27.573 +0.09 0.087 +1.72
27.630 +0.05 0.156 +1.68
27.563 +0.08 0.060 +1.57
27.541 +0.06 0.043 +1.53
27.543 +0.08 0.110 +1.44
27.552 +0.02 0.058 +1.35
27.484 +0.08 0.058 +1.19
27.438 +0.04 0.246 +1.00
27.440 +0.10 0.099 +0.77
27.442 +0.17 0.160 +0.59
27.442 +0.12 0.151 +0.58
27.994 -0.05 0.152 +0.89
27.434 +0.10 0.045 +0.20
27.543 +0.07 0.035 +0.08
27.634 +0.07 0.034 0.00
Relaxed:
P1; a 7.947, b 9.637, c 14.395, α 93.2, β 95.8, γ 114.2
Hg 0.728 0.216 0.367
Hg 0.747 0.697 0.390
Hg 0.219 0.202 0.373
Bi 0.227 0.474 0.734
Bi 0.181 0.592 0.231
Bi 0.726 0.973 0.715
Bi 0.726 0.474 0.731
Bi 0.228 0.971 0.715
Cl 0.465 0.707 0.403
Cl 0.833 0.224 0.634
Cl 0.814 0.023 0.310
Cl 0.782 0.984 0.988
Cl 0.025 0.599 0.630
Cl 0.490 0.166 0.062
Cl 0.486 0.809 0.165
Cl 0.885 0.756 0.812
Cl 0.914 0.909 0.584
Cl 0.625 0.377 0.453
Cl 0.992 0.162 0.064
Cl 0.494 0.453 0.862
Cl 0.074 0.134 0.815
Cl 0.189 0.600 0.052
Cl 0.047 0.717 0.401
Cl 0.333 0.224 0.634
Cl 0.318 0.036 0.295
Cl 0.567 0.131 0.816
Cl 0.519 0.602 0.631
Cl 0.830 0.389 0.215
Cl 0.313 0.394 0.216
Cl 0.381 0.754 0.816
Cl 0.419 0.911 0.587
Cl 0.120 0.367 0.453
Cl 0.750 0.630 0.054
Cl 0.977 0.443 0.857
Cl 0.281 0.980 0.994
Cl 0.932 0.778 0.158
Hg has 2 or 3 Cl at 2.30–2.81 Å; Bi has 5 Cl at 2.54–3.00 Å; Cl–Cl contacts of 2.00 Å.
By those neighbours, no two Hg share an anion; the Bi polyhedra share edges with one another and form isolated groups and chains. All the bonds between cations and anions together form isolated groups and chains.

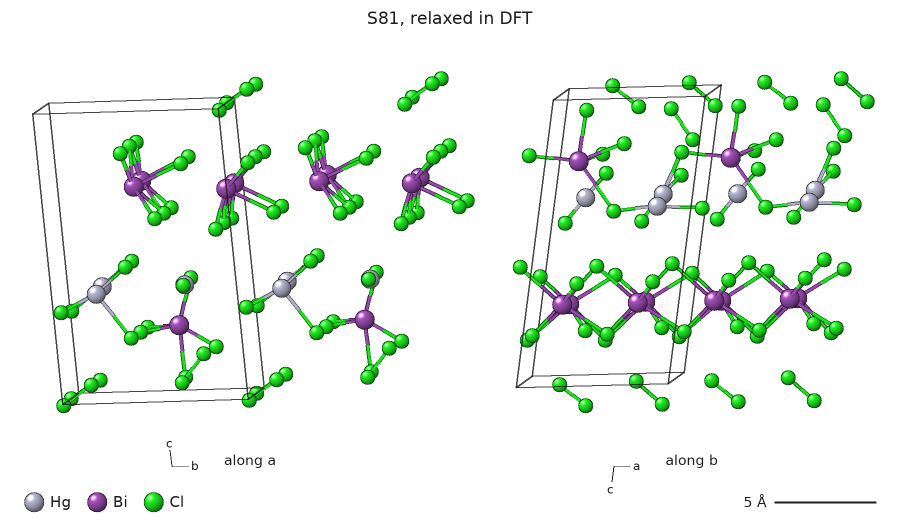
S81, relaxed in DFT, seen along a (left) and along b (right), with its conventional cell outlined.

Volume 27.63 Å³/atom. Energy +2.1 meV/atom above DFT's lowest, where the learned potential had +2.4 above its own lowest of these.
On the final k-mesh, 3×3×2, the largest force is 0.034 eV/Å.
The gap is 1.18 eV, and direct.
The valence top lies at k = (0.000, 0.000, 0.000) in the calculated cell's axes in the down spin, and is 99% Cl p. Its inverse masses along x, y and z are 0.01, 0.25 and 0.03 per electron mass.
The conduction bottom lies at k = (0.000, 0.000, 0.000) in the calculated cell's axes in the down spin, and is 95% Cl p. Its inverse masses along x, y and z are 0.18, 0.01 and 0.05 per electron mass.
The net moment's size is 1.00 μB for the 36 atoms, with Cl 0.00 to 0.30 in the atoms' spheres.
The relaxation and the bands in r²SCAN+rVV10 took 9993 s on 16 CPU cores (Intel(R) Xeon(R) Processor), not counting earlier runs of it.
The density of states per eV and atom, smeared by 0.1 eV, against the energy in eV from the valence top. An orbital's share counts only what lies in the atoms' spheres. Energies with no states are left out. Columns: total, Cl p, Hg s, Hg p, Hg d, Bi p, up, down.
-7.0: 0.08 0.01 0.00 0.00 0.04 0.00 0.04 0.04
-6.8: 0.17 0.02 0.00 0.00 0.10 0.00 0.08 0.08
-6.6: 0.11 0.01 0.00 0.00 0.07 0.00 0.06 0.05
-6.4: 0.38 0.04 0.01 0.00 0.23 0.00 0.19 0.19
-6.2: 0.32 0.02 0.00 0.00 0.24 0.00 0.16 0.16
-6.0: 0.39 0.01 0.00 0.00 0.30 0.00 0.19 0.19
-5.8: 0.44 0.02 0.00 0.00 0.34 0.00 0.22 0.22
-5.6: 1.01 0.06 0.00 0.00 0.76 0.00 0.51 0.51
-5.4: 0.68 0.07 0.00 0.00 0.45 0.00 0.34 0.34
-5.2: 0.90 0.07 0.00 0.00 0.65 0.00 0.45 0.45
-5.0: 0.48 0.15 0.00 0.00 0.09 0.00 0.24 0.24
-4.8: 0.10 0.03 0.00 0.00 0.00 0.01 0.05 0.05
-4.6: 0.24 0.06 0.00 0.00 0.00 0.03 0.12 0.12
-4.4: 0.40 0.10 0.00 0.00 0.01 0.04 0.20 0.19
-4.2: 0.58 0.15 0.01 0.00 0.01 0.05 0.30 0.28
-4.0: 0.77 0.21 0.02 0.00 0.03 0.05 0.41 0.36
-3.8: 0.83 0.23 0.03 0.00 0.03 0.05 0.41 0.41
-3.6: 0.89 0.25 0.03 0.00 0.03 0.05 0.44 0.45
-3.4: 0.78 0.23 0.02 0.00 0.02 0.04 0.39 0.39
-3.2: 0.73 0.23 0.01 0.01 0.01 0.03 0.35 0.38
-3.0: 0.83 0.28 0.01 0.01 0.01 0.03 0.43 0.40
-2.8: 0.89 0.31 0.00 0.02 0.01 0.03 0.45 0.44
-2.6: 0.93 0.33 0.00 0.02 0.01 0.02 0.46 0.46
-2.4: 0.87 0.32 0.00 0.02 0.01 0.01 0.44 0.44
-2.2: 1.00 0.37 0.00 0.01 0.01 0.01 0.50 0.50
-2.0: 1.16 0.45 0.00 0.01 0.01 0.01 0.57 0.59
-1.8: 1.17 0.46 0.00 0.01 0.01 0.01 0.60 0.57
-1.6: 1.26 0.50 0.00 0.00 0.02 0.01 0.64 0.63
-1.4: 1.56 0.63 0.00 0.00 0.02 0.01 0.78 0.78
-1.2: 1.42 0.58 0.00 0.00 0.03 0.01 0.72 0.70
-1.0: 1.52 0.63 0.00 0.00 0.04 0.01 0.78 0.74
-0.8: 1.17 0.49 0.00 0.00 0.04 0.00 0.57 0.60
-0.6: 0.90 0.38 0.01 0.00 0.04 0.00 0.42 0.48
-0.4: 0.33 0.14 0.00 0.00 0.02 0.00 0.14 0.19
-0.2: 0.60 0.27 0.00 0.00 0.00 0.00 0.34 0.26
0.0: 0.61 0.28 0.00 0.00 0.00 0.00 0.33 0.28
0.2: 0.03 0.01 0.00 0.00 0.00 0.00 0.02 0.01
1.0: 0.02 0.01 0.00 0.00 0.00 0.00 0.00 0.02
1.2: 0.11 0.05 0.00 0.00 0.00 0.00 0.00 0.11
1.4: 0.01 0.01 0.00 0.00 0.00 0.00 0.00 0.01
2.4: 0.02 0.00 0.00 0.00 0.00 0.01 0.01 0.01
2.6: 0.05 0.01 0.00 0.00 0.00 0.01 0.03 0.03
2.8: 0.24 0.08 0.00 0.00 0.00 0.02 0.12 0.12
3.0: 0.21 0.05 0.01 0.00 0.00 0.04 0.11 0.11
3.2: 0.47 0.15 0.01 0.00 0.00 0.06 0.24 0.24
3.4: 0.38 0.11 0.02 0.00 0.00 0.05 0.19 0.19
3.6: 0.48 0.09 0.04 0.00 0.01 0.12 0.24 0.24
3.8: 0.68 0.11 0.06 0.00 0.01 0.18 0.34 0.34
4.0: 0.81 0.13 0.04 0.00 0.01 0.26 0.40 0.40
4.2: 0.76 0.12 0.01 0.00 0.00 0.29 0.38 0.38
4.4: 0.74 0.12 0.01 0.00 0.00 0.30 0.37 0.37
4.6: 0.54 0.09 0.00 0.00 0.00 0.21 0.27 0.27
4.8: 0.22 0.04 0.00 0.00 0.00 0.08 0.11 0.11
5.0: 0.20 0.03 0.00 0.00 0.00 0.08 0.09 0.11
5.2: 0.02 0.00 0.00 0.00 0.00 0.01 0.01 0.02
6.2: 0.02 0.00 0.00 0.00 0.00 0.00 0.01 0.01
6.4: 0.20 0.01 0.00 0.05 0.00 0.00 0.10 0.10
6.6: 0.23 0.02 0.00 0.06 0.00 0.00 0.11 0.11
6.8: 0.36 0.02 0.00 0.09 0.00 0.00 0.18 0.18
7.0: 0.21 0.01 0.00 0.05 0.00 0.00 0.11 0.11
7.2: 0.23 0.02 0.00 0.06 0.00 0.00 0.12 0.12
7.4: 0.13 0.01 0.00 0.04 0.00 0.00 0.06 0.07
7.6: 0.05 0.00 0.00 0.01 0.00 0.00 0.03 0.03
7.8: 0.21 0.02 0.00 0.03 0.00 0.00 0.11 0.10
8.0: 0.24 0.02 0.00 0.03 0.00 0.00 0.12 0.12
8.2: 0.28 0.01 0.00 0.01 0.00 0.00 0.14 0.14
8.4: 0.20 0.01 0.00 0.00 0.00 0.00 0.10 0.10
8.6: 0.35 0.02 0.00 0.01 0.00 0.00 0.18 0.17
8.8: 0.62 0.03 0.00 0.01 0.00 0.01 0.31 0.31
9.0: 0.73 0.03 0.00 0.01 0.00 0.01 0.37 0.36

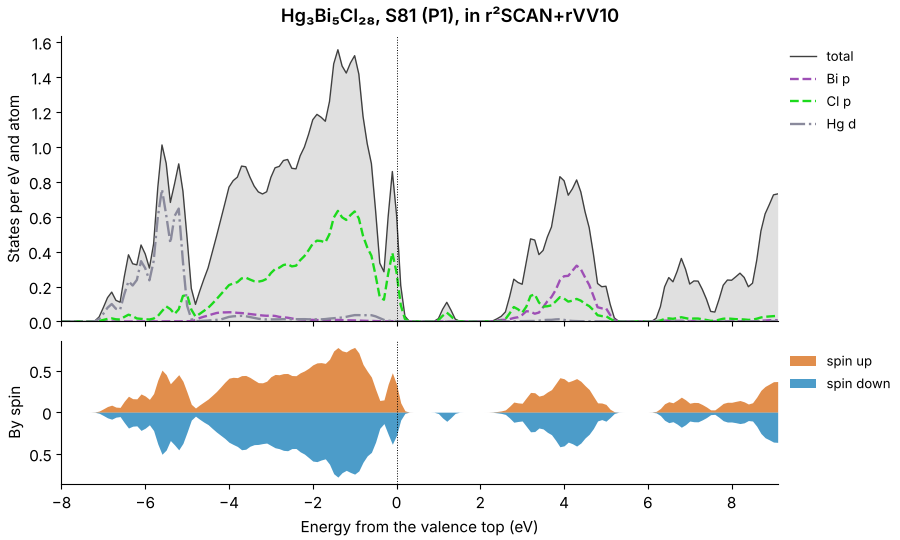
Density of states of S81, smeared by 0.1 eV. The gap on the k-mesh is 1.18 eV. The valence top has most weight on Cl p, and the conduction bottom on Cl p. No bands along a path were calculated for this cell of 36 atoms.

S862, an ordered state, has 36 atoms in the cell that was calculated.
Relaxed:
P1; a 10.260, b 10.450, c 11.271, α 74.7, β 70.4, γ 66.6
Hg 0.735 0.988 0.374
Hg 0.006 0.780 0.604
Hg 0.649 0.068 0.031
Bi 0.500 0.810 0.855
Bi 0.765 0.465 0.055
Bi 0.214 0.420 0.928
Bi 0.019 0.280 0.327
Bi 0.250 0.073 0.597
Cl 0.270 0.078 0.825
Cl 0.926 0.706 0.476
Cl 0.491 0.833 0.608
Cl 0.656 0.878 0.273
Cl 0.685 0.934 0.781
Cl 0.206 0.763 0.085
Cl 0.173 0.879 0.216
Cl 0.563 0.719 0.091
Cl 0.143 0.466 0.722
Cl 0.349 0.596 0.870
Cl 0.724 0.583 0.802
Cl 0.969 0.619 0.996
Cl 0.385 0.661 0.483
Cl 0.346 0.549 0.387
Cl 0.895 0.256 0.860
Cl 0.407 0.109 0.042
Cl 0.754 0.480 0.294
Cl 0.032 0.238 0.092
Cl 0.192 0.418 0.210
Cl 0.494 0.306 0.705
Cl 0.668 0.283 0.768
Cl 0.021 0.324 0.549
Cl 0.898 0.017 0.012
Cl 0.827 0.098 0.466
Cl 0.235 0.030 0.370
Cl 0.432 0.195 0.472
Cl 0.586 0.327 0.145
Cl 0.073 0.878 0.727
Hg has 2 Cl at 2.30–2.35 Å; Bi has 4 to 6 Cl at 2.50–3.03 Å (uncounted ones from 3.04); Cl–Cl contacts of 2.00–2.04 Å.
By those neighbours, no two Hg share an anion; the Bi polyhedra share corners and edges with one another and form chains. All the bonds between cations and anions together form isolated groups and chains.
Volume 28.70 Å³/atom. Energy +10.0 meV/atom above DFT's lowest, where the learned potential had +9.8 above its own lowest of these.
On the final k-mesh, 3×3×2, the largest force is 0.015 eV/Å.
The gap is 0.99 eV, and the smallest direct one 0.99 eV.
The valence top lies at k = (0.333, 0.333, 0.500) in the calculated cell's axes in the up spin, and is 94% Cl p and 4% Bi s. Its inverse masses along x, y and z are 0.09, 0.09 and 0.05 per electron mass.
The conduction bottom lies at k = (0.000, 0.000, 0.000) in the calculated cell's axes in the down spin, and is 94% Cl p. Its inverse masses along x, y and z are 0.03, 0.04 and 0.10 per electron mass.
The net moment's size is 1.00 μB for the 36 atoms, with Cl 0.00 to 0.31 in the atoms' spheres.
The relaxation and the bands in r²SCAN+rVV10 took 15502 s on 16 CPU cores (Intel(R) Xeon(R) Processor), not counting earlier runs of it.

S94, an ordered state, has 36 atoms in the cell that was calculated.
Its relaxation, from the learned potential's structure, with the volume in Å³/atom, the pressure in GPa, the largest force in eV/Å and the energy in meV/atom above the last step's:
28.315 +0.84 0.598 +8.22
27.752 +1.11 0.606 +7.69
27.715 +0.54 0.299 +2.87
27.705 +0.09 0.106 +1.02
27.613 0.00 0.150 +0.46
27.509 +0.04 0.150 +0.45
27.530 +0.11 0.097 +0.27
27.547 +0.07 0.058 +0.12
27.557 +0.01 0.077 +0.07
27.516 +0.08 0.047 +0.03
27.517 +0.09 0.015 0.00
Relaxed:
P1; a 8.067, b 9.630, c 14.470, α 74.6, β 85.8, γ 66.2
Hg 0.268 0.159 0.587
Hg 0.274 0.601 0.733
Hg 0.777 0.170 0.580
Bi 0.836 0.509 0.250
Bi 0.838 0.434 0.751
Bi 0.342 0.996 0.269
Bi 0.339 0.504 0.250
Bi 0.847 0.982 0.282
Cl 0.494 0.625 0.626
Cl 0.210 0.227 0.351
Cl 0.152 0.966 0.626
Cl 0.266 0.144 0.020
Cl 0.024 0.604 0.355
Cl 0.700 0.230 0.758
Cl 0.543 0.836 0.808
Cl 0.199 0.801 0.172
Cl 0.145 0.888 0.402
Cl 0.388 0.348 0.539
Cl 0.751 0.416 0.921
Cl 0.594 0.522 0.123
Cl 0.990 0.177 0.172
Cl 0.335 0.799 0.878
Cl 0.972 0.679 0.588
Cl 0.728 0.212 0.366
Cl 0.715 0.936 0.619
Cl 0.535 0.180 0.177
Cl 0.530 0.598 0.355
Cl 0.157 0.223 0.772
Cl 0.915 0.039 0.978
Cl 0.706 0.807 0.168
Cl 0.602 0.892 0.404
Cl 0.880 0.380 0.535
Cl 0.066 0.569 0.845
Cl 0.109 0.502 0.124
Cl 0.475 0.160 0.941
Cl 0.956 0.846 0.936
Hg has 2 or 4 Cl at 2.31–2.87 Å (uncounted ones from 2.91); Bi has 3 or 5 Cl at 2.49–2.89 Å; Cl–Cl contacts of 2.00–2.01 Å.
By those neighbours, the Hg polyhedra share corners with one another and form isolated groups; the Bi polyhedra share edges with one another and form isolated groups and chains. All the bonds between cations and anions together form isolated groups and chains.

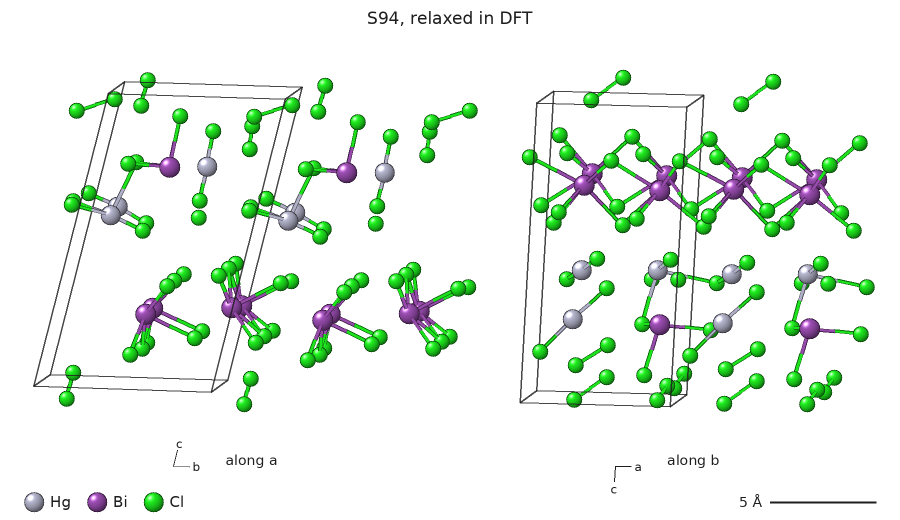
S94, relaxed in DFT, seen along a (left) and along b (right), with its conventional cell outlined.

Volume 27.52 Å³/atom. Energy +2.8 meV/atom above DFT's lowest, where the learned potential had +2.6 above its own lowest of these.
On the final k-mesh, 3×3×2, the largest force is 0.019 eV/Å.
The gap is 0.70 eV, and the smallest direct one 0.72 eV.
The valence top lies at k = (0.333, 0.333, 0.500) in the calculated cell's axes in the down spin, and is 98% Cl p. Its inverse masses along x, y and z are 0.34, 0.02 and 0.01 per electron mass.
The conduction bottom lies at k = (0.000, 0.333, 0.500) in the calculated cell's axes in the down spin, and is 90% Cl p and 4% Hg d. Its inverse masses along x, y and z are 0.13, 0.38 and 0.02 per electron mass.
The net moment's size is 1.00 μB for the 36 atoms, with Cl 0.00 to 0.31 in the atoms' spheres.
The relaxation and the bands in r²SCAN+rVV10 took 11046 s on 16 CPU cores (Intel(R) Xeon(R) Processor).
The density of states per eV and atom, smeared by 0.1 eV, against the energy in eV from the valence top. An orbital's share counts only what lies in the atoms' spheres. Energies with no states are left out. Columns: total, Cl p, Hg s, Hg p, Hg d, Bi p, up, down.
-7.0: 0.04 0.00 0.00 0.00 0.03 0.00 0.02 0.02
-6.8: 0.41 0.04 0.01 0.00 0.24 0.00 0.21 0.20
-6.6: 0.15 0.02 0.00 0.00 0.09 0.00 0.09 0.07
-6.4: 0.22 0.02 0.00 0.00 0.13 0.00 0.10 0.11
-6.2: 0.29 0.01 0.00 0.00 0.22 0.00 0.14 0.15
-6.0: 0.69 0.02 0.00 0.00 0.54 0.00 0.34 0.34
-5.8: 0.53 0.02 0.00 0.00 0.41 0.00 0.28 0.25
-5.6: 1.00 0.06 0.00 0.00 0.74 0.00 0.49 0.50
-5.4: 1.20 0.14 0.00 0.00 0.76 0.00 0.59 0.61
-5.2: 0.41 0.12 0.00 0.00 0.11 0.00 0.20 0.21
-5.0: 0.06 0.03 0.00 0.00 0.00 0.00 0.03 0.03
-4.8: 0.01 0.00 0.00 0.00 0.00 0.00 0.01 0.01
-4.6: 0.19 0.05 0.00 0.00 0.00 0.02 0.10 0.09
-4.4: 0.41 0.10 0.01 0.00 0.01 0.04 0.22 0.19
-4.2: 0.70 0.18 0.02 0.00 0.03 0.05 0.36 0.34
-4.0: 0.77 0.20 0.03 0.00 0.03 0.05 0.39 0.38
-3.8: 0.82 0.23 0.02 0.00 0.02 0.05 0.41 0.41
-3.6: 0.82 0.25 0.01 0.00 0.02 0.04 0.42 0.39
-3.4: 0.88 0.28 0.01 0.01 0.02 0.04 0.45 0.43
-3.2: 1.06 0.34 0.01 0.01 0.02 0.05 0.52 0.54
-3.0: 0.86 0.29 0.01 0.01 0.01 0.04 0.41 0.45
-2.8: 0.84 0.29 0.01 0.02 0.02 0.03 0.42 0.42
-2.6: 0.77 0.27 0.01 0.02 0.02 0.02 0.39 0.38
-2.4: 0.65 0.24 0.00 0.01 0.01 0.01 0.32 0.33
-2.2: 1.01 0.38 0.00 0.01 0.01 0.01 0.51 0.50
-2.0: 1.12 0.43 0.00 0.01 0.01 0.01 0.55 0.57
-1.8: 1.26 0.50 0.00 0.01 0.02 0.01 0.63 0.62
-1.6: 1.43 0.57 0.00 0.00 0.03 0.01 0.72 0.71
-1.4: 1.59 0.65 0.00 0.00 0.03 0.01 0.81 0.79
-1.2: 1.47 0.60 0.00 0.00 0.03 0.01 0.73 0.73
-1.0: 1.45 0.61 0.00 0.00 0.03 0.01 0.73 0.72
-0.8: 1.08 0.45 0.00 0.00 0.03 0.00 0.54 0.53
-0.6: 0.90 0.38 0.00 0.00 0.02 0.01 0.45 0.45
-0.4: 0.66 0.29 0.00 0.00 0.02 0.00 0.33 0.33
-0.2: 0.50 0.23 0.00 0.00 0.00 0.00 0.26 0.25
0.0: 0.25 0.12 0.00 0.00 0.00 0.00 0.12 0.12
0.2: 0.02 0.01 0.00 0.00 0.00 0.00 0.01 0.01
0.6: 0.04 0.02 0.00 0.00 0.00 0.00 0.00 0.04
0.8: 0.09 0.04 0.00 0.00 0.00 0.00 0.00 0.09
1.0: 0.01 0.00 0.00 0.00 0.00 0.00 0.00 0.01
2.4: 0.01 0.00 0.00 0.00 0.00 0.01 0.01 0.01
2.6: 0.02 0.00 0.00 0.00 0.00 0.01 0.01 0.01
2.8: 0.11 0.03 0.00 0.00 0.00 0.02 0.06 0.05
3.0: 0.41 0.14 0.01 0.00 0.00 0.04 0.20 0.20
3.2: 0.46 0.14 0.02 0.00 0.00 0.06 0.23 0.23
3.4: 0.52 0.13 0.04 0.00 0.01 0.08 0.27 0.25
3.6: 0.49 0.09 0.06 0.00 0.01 0.10 0.24 0.25
3.8: 0.73 0.13 0.06 0.00 0.01 0.19 0.36 0.37
4.0: 0.58 0.09 0.02 0.00 0.00 0.21 0.29 0.29
4.2: 0.70 0.11 0.00 0.00 0.00 0.28 0.35 0.35
4.4: 0.71 0.11 0.00 0.00 0.00 0.29 0.35 0.35
4.6: 0.61 0.10 0.00 0.00 0.00 0.24 0.30 0.30
4.8: 0.37 0.06 0.00 0.00 0.00 0.14 0.19 0.18
5.0: 0.10 0.02 0.00 0.00 0.00 0.04 0.05 0.06
6.2: 0.05 0.00 0.00 0.01 0.00 0.00 0.03 0.02
6.4: 0.27 0.02 0.00 0.08 0.00 0.00 0.14 0.13
6.6: 0.26 0.02 0.00 0.07 0.00 0.00 0.13 0.13
6.8: 0.12 0.01 0.00 0.03 0.00 0.00 0.06 0.06
7.0: 0.31 0.02 0.00 0.09 0.00 0.00 0.16 0.16
7.2: 0.11 0.01 0.00 0.03 0.00 0.00 0.05 0.06
7.4: 0.20 0.02 0.00 0.04 0.00 0.00 0.10 0.09
7.6: 0.18 0.01 0.00 0.04 0.00 0.00 0.09 0.09
7.8: 0.26 0.02 0.00 0.04 0.00 0.00 0.12 0.13
8.0: 0.28 0.01 0.00 0.01 0.00 0.00 0.14 0.14
8.2: 0.23 0.01 0.00 0.00 0.00 0.00 0.11 0.11
8.4: 0.33 0.02 0.00 0.01 0.00 0.00 0.17 0.16
8.6: 0.44 0.02 0.00 0.01 0.00 0.00 0.22 0.21
8.8: 0.55 0.02 0.00 0.01 0.00 0.00 0.28 0.27
9.0: 0.62 0.03 0.00 0.01 0.00 0.01 0.31 0.31

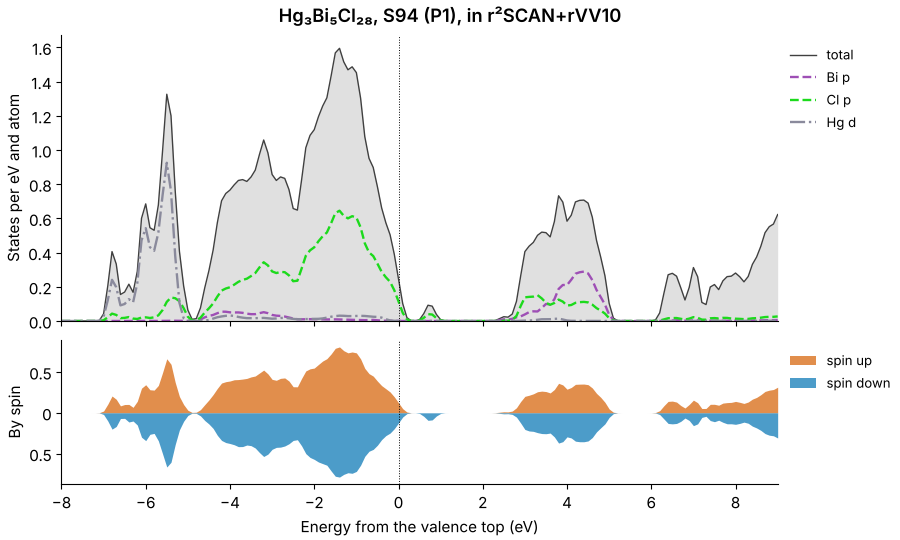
Density of states of S94, smeared by 0.1 eV. The gap on the k-mesh is 0.70 eV. The valence top has most weight on Cl p, and the conduction bottom on Cl p. No bands along a path were calculated for this cell of 36 atoms.
